# The electronic structure of RbXeF3, state by state

The nominal charges in RbXeF3 are Rb +1, Xe +2 and F -1. A search with a learned interatomic potential found its low states, of which a few were chosen to stand for the rest. The states were relaxed in DFT (VASP 6.6.1, r²SCAN+rVV10, PAW, a cutoff of 600 eV, no spin-orbit coupling and no U), keeping their symmetry. They were picked by the potential's energies, as the lowest states of the close polymorphs and of some unlike ones, so some low states are left out. The relaxations used a coarser k-mesh than the final energies and bands. A structure is given by its space group, its conventional cell in Å and degrees, and one atom of each site, with its Wyckoff position and fractional coordinates. Wave vectors and meshes refer to the primitive cell that was calculated, which isn't always the one printed. An atom's neighbours are those within 1.2 times the distance of its nearest, with each distance scaled by the two atoms' covalent radii, and any within the sum of those radii.

S1, an ordered state, has 20 atoms in the cell that was calculated.
Its relaxation, from the learned potential's structure, with the volume in Å³/atom, the pressure in GPa, the largest force in eV/Å and the energy in meV/atom above the last step's:
21.462 +0.74 0.404 +2.05
21.035 +1.17 0.421 +2.46
21.343 +0.29 0.177 +0.55
21.318 -0.14 0.139 +0.66
21.280 -0.12 0.472 +3.12
21.359 -0.26 0.168 +0.77
21.299 -0.05 0.082 +0.24
21.333 -0.05 0.043 +0.09
21.330 +0.02 0.028 +0.06
21.314 +0.06 0.010 +0.01
21.354 -0.04 0.005 0.00
Relaxed:
P-1; a 3.939, b 8.102, c 14.053, α 105.7, β 98.0, γ 90.0
Rb 2i 0.804 0.430 0.610
Rb 2i 0.204 0.084 0.407
Xe 2i 0.428 0.303 0.856
Xe 2i 0.065 0.194 0.130
F 2i 0.306 0.173 0.612
F 2i 0.702 0.327 0.403
F 2i 0.391 0.486 0.782
F 2i 0.101 0.010 0.202
F 2i 0.029 0.377 0.058
F 2i 0.531 0.868 0.062
Rb has 6 or 7 F at 2.75–3.04 Å; Xe has 2 F at 2.01–2.02 Å.
By those neighbours, the Rb polyhedra share corners, edges and faces with one another and form sheets; no two Xe share an anion. All the bonds between cations and anions together form sheets.

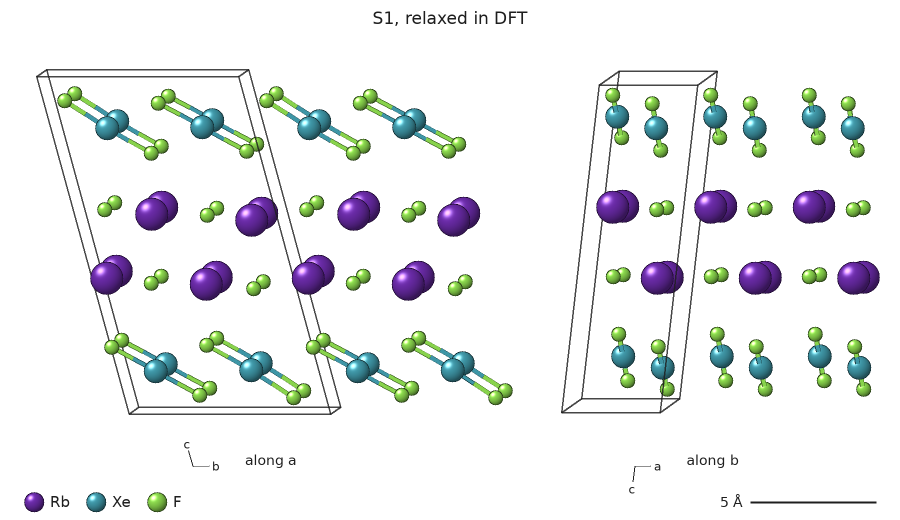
S1, relaxed in DFT, seen along a (left) and along b (right), with its conventional cell outlined. The bonds of Rb are left out.

Volume 21.35 Å³/atom. Energy +6.8 meV/atom above DFT's lowest, where the learned potential had 0.0 above its own lowest of these.
On the final k-mesh, 6×3×2, the largest force is 0.008 eV/Å.
The gap is 1.72 eV, and the smallest direct one 1.76 eV.
The valence top lies at Y, and is 92% F p and 8% Rb p, 2-fold degenerate or nearly so. Its inverse masses along x, y and z, as a mean over those bands, are 0.46, 0.45 and 0.00 per electron mass.
The conduction bottom lies at Γ, and is 48% Xe p, 42% F p, 5% Xe f and 5% F s. Its inverse masses along x, y and z are 0.57, 0.04 and 0.15 per electron mass.
The relaxation and the bands in r²SCAN+rVV10 took 5309 s on 16 CPU cores (Intel(R) Xeon(R) Processor).
In our DFT code, on that code's own k-mesh, r²SCAN without rVV10 gives a gap of 1.71 eV and the hybrid with 39.5% exact exchange 5.65 eV. That share is 1/ε∞, with ε∞ = 2.53 from r²SCAN's linear response for S2, since this one's own ε∞ wasn't calculated. Adding the shift gives 5.66 eV.
The bands nearest the valence top, in eV from it:
Γ: -0.29 -0.27 -0.22 -0.18 -0.07 -0.07 -0.04 -0.03 1.73 2.04 2.42 2.76 6.38 6.82 7.21 7.45
X: -0.28 -0.27 -0.24 -0.22 -0.21 -0.19 -0.18 -0.16 1.89 2.02 2.39 2.44 7.09 7.13 7.32 7.39
Y: -0.26 -0.25 -0.20 -0.20 -0.04 -0.04 0.00 0.00 2.28 2.31 2.53 2.54 7.81 7.90 8.12 8.14
Z: -0.31 -0.26 -0.23 -0.18 -0.07 -0.07 -0.04 -0.03 1.74 2.02 2.44 2.74 6.67 6.78 6.96 7.26
R_2: -0.24 -0.24 -0.23 -0.22 -0.20 -0.20 -0.17 -0.17 2.38 2.42 2.53 2.56 7.86 7.98 7.99 8.17
T_2: -0.26 -0.25 -0.20 -0.20 -0.04 -0.04 0.00 0.00 2.28 2.31 2.53 2.54 7.82 7.90 8.12 8.14
U_2: -0.28 -0.27 -0.24 -0.22 -0.21 -0.19 -0.18 -0.17 1.89 2.02 2.39 2.43 7.14 7.22 7.23 7.38
V_2: -0.24 -0.24 -0.23 -0.22 -0.20 -0.20 -0.17 -0.17 2.38 2.42 2.53 2.56 7.86 7.98 7.99 8.17
0.5 of the way from Γ to X: -0.31 -0.26 -0.22 -0.20 -0.14 -0.12 -0.10 -0.09 1.76 2.15 2.27 2.66 6.66 6.93 7.26 7.45
0.5 of the way from Y to Γ: -0.27 -0.25 -0.24 -0.21 -0.20 -0.20 -0.18 -0.17 2.03 2.14 2.40 2.75 7.30 7.85 8.10 8.25
0.5 of the way from Γ to Z: -0.30 -0.26 -0.22 -0.18 -0.07 -0.07 -0.04 -0.03 1.73 2.03 2.43 2.75 6.48 6.81 7.19 7.26
0.5 of the way from R_2 to Γ: -0.27 -0.23 -0.22 -0.20 -0.14 -0.11 -0.11 -0.08 2.04 2.27 2.34 2.68 7.45 7.90 8.19 8.31
0.5 of the way from Γ to T_2: -0.27 -0.25 -0.24 -0.21 -0.20 -0.20 -0.18 -0.17 2.03 2.14 2.40 2.75 7.30 7.85 8.10 8.25
0.5 of the way from U_2 to Γ: -0.30 -0.26 -0.22 -0.20 -0.14 -0.12 -0.10 -0.09 1.75 2.16 2.29 2.64 6.67 6.94 7.25 7.41
0.5 of the way from Γ to V_2: -0.27 -0.23 -0.22 -0.20 -0.14 -0.11 -0.11 -0.08 2.04 2.27 2.34 2.68 7.45 7.90 8.19 8.31
The density of states per eV and atom, smeared by 0.1 eV, against the energy in eV from the valence top. An orbital's share counts only what lies in the atoms' spheres. Energies with no states are left out. Columns: total, F p, Rb p, Rb d, Xe p, Xe d.
-8.0: 0.72 0.05 0.55 0.00 0.03 0.00
-7.8: 1.68 0.16 1.25 0.00 0.09 0.00
-7.6: 1.96 0.18 1.49 0.00 0.10 0.00
-7.4: 2.25 0.32 1.53 0.00 0.20 0.00
-7.2: 1.19 0.30 0.57 0.00 0.19 0.00
-7.0: 0.14 0.06 0.03 0.00 0.04 0.00
-6.4: 0.01 0.00 0.00 0.00 0.00 0.00
-6.2: 0.13 0.05 0.00 0.00 0.04 0.00
-6.0: 0.27 0.10 0.00 0.00 0.08 0.00
-5.8: 0.37 0.14 0.00 0.00 0.11 0.00
-5.6: 0.55 0.21 0.01 0.00 0.17 0.00
-5.4: 0.51 0.21 0.01 0.00 0.15 0.00
-5.2: 0.64 0.28 0.01 0.00 0.17 0.00
-5.0: 0.52 0.24 0.00 0.00 0.13 0.00
-4.8: 0.47 0.22 0.00 0.00 0.12 0.00
-4.6: 0.29 0.15 0.00 0.00 0.07 0.00
-4.4: 0.47 0.27 0.00 0.00 0.08 0.01
-4.2: 0.61 0.42 0.01 0.00 0.04 0.02
-4.0: 1.14 0.83 0.01 0.00 0.05 0.04
-3.8: 1.46 1.11 0.01 0.00 0.04 0.05
-3.6: 1.46 1.12 0.00 0.00 0.04 0.05
-3.4: 0.93 0.75 0.00 0.00 0.02 0.01
-3.2: 0.19 0.16 0.00 0.00 0.00 0.00
-3.0: 0.14 0.08 0.00 0.00 0.03 0.00
-2.8: 0.28 0.14 0.00 0.00 0.08 0.00
-2.6: 0.57 0.26 0.00 0.00 0.19 0.00
-2.4: 0.57 0.24 0.00 0.00 0.21 0.00
-2.2: 0.60 0.24 0.00 0.00 0.24 0.00
-2.0: 0.82 0.31 0.00 0.00 0.35 0.00
-1.8: 0.67 0.26 0.00 0.00 0.30 0.00
-1.6: 0.28 0.10 0.00 0.00 0.13 0.00
-1.4: 0.05 0.02 0.00 0.00 0.02 0.00
-0.8: 0.02 0.01 0.00 0.00 0.00 0.00
-0.6: 0.48 0.35 0.00 0.01 0.00 0.00
-0.4: 1.74 1.30 0.02 0.02 0.01 0.00
-0.2: 2.78 2.11 0.07 0.02 0.02 0.00
0.0: 0.96 0.73 0.04 0.00 0.00 0.00
0.2: 0.03 0.02 0.00 0.00 0.00 0.00
1.6: 0.02 0.01 0.00 0.00 0.01 0.00
1.8: 0.13 0.04 0.00 0.00 0.05 0.00
2.0: 0.19 0.06 0.00 0.00 0.08 0.00
2.2: 0.54 0.17 0.00 0.00 0.23 0.00
2.4: 0.57 0.19 0.00 0.00 0.25 0.00
2.6: 0.42 0.15 0.00 0.00 0.18 0.00
2.8: 0.13 0.05 0.00 0.00 0.06 0.00
6.4: 0.01 0.00 0.00 0.00 0.00 0.00
6.6: 0.02 0.00 0.00 0.00 0.00 0.00
6.8: 0.08 0.00 0.00 0.00 0.00 0.01
7.0: 0.11 0.00 0.00 0.00 0.00 0.01
7.2: 0.15 0.01 0.00 0.00 0.00 0.01
7.4: 0.18 0.01 0.00 0.00 0.00 0.02
7.6: 0.21 0.01 0.00 0.00 0.00 0.03
7.8: 0.42 0.02 0.00 0.02 0.01 0.04
8.0: 0.66 0.04 0.01 0.04 0.01 0.06
8.2: 0.55 0.03 0.00 0.05 0.01 0.05
8.4: 0.53 0.03 0.01 0.05 0.01 0.05
8.6: 0.42 0.02 0.01 0.05 0.01 0.03
8.8: 0.54 0.03 0.01 0.08 0.01 0.03
9.0: 0.59 0.03 0.01 0.09 0.01 0.04
9.2: 0.67 0.04 0.02 0.11 0.01 0.04
9.4: 0.56 0.03 0.01 0.07 0.01 0.05
9.6: 0.61 0.04 0.01 0.06 0.02 0.07
9.8: 0.69 0.05 0.01 0.06 0.02 0.09
10.0: 0.63 0.04 0.01 0.06 0.01 0.09
10.2: 0.60 0.04 0.01 0.05 0.02 0.08
10.4: 0.51 0.03 0.01 0.05 0.01 0.07

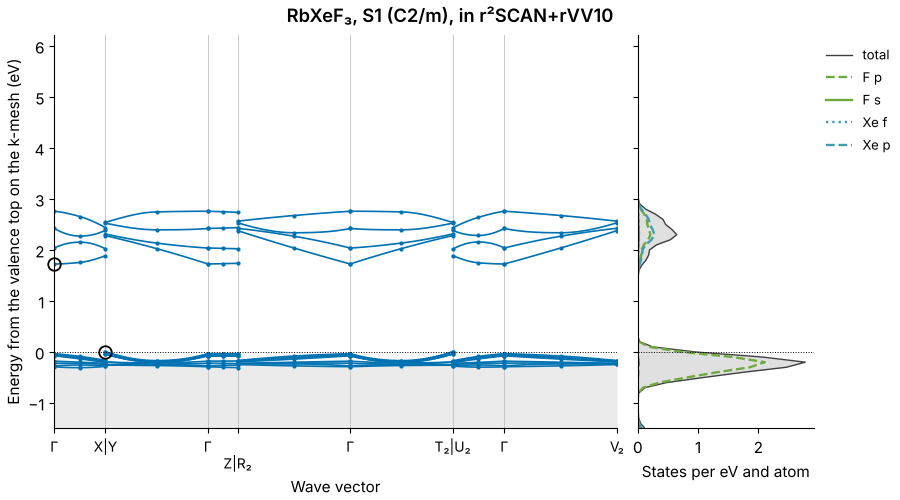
Bands and density of states of S1, in its cell of 20 atoms. The gap is 1.72 eV and indirect. The valence top lies at Y with most weight on F p, and the conduction bottom at Γ with most on Xe p. Dots are calculated levels and lines join them in order of energy; only 16 bands round the valence top were kept, and any others lie in the grey areas. Rings mark the band edges.

S10, an ordered state of polymorph S11, has 10 atoms in the cell that was calculated.
Its relaxation, from the learned potential's structure, with the volume in Å³/atom, the pressure in GPa, the largest force in eV/Å and the energy in meV/atom above the last step's:
22.066 +0.69 0.374 +2.09
21.627 +1.08 0.380 +2.23
21.882 +0.20 0.094 +0.14
21.854 +0.02 0.006 0.00
Relaxed:
P-1; a 4.284, b 5.450, c 9.379, α 91.2, β 92.1, γ 92.5
Rb 2i 0.259 0.254 0.592
Xe 2i 0.230 0.239 0.154
F 2i 0.255 0.754 0.584
F 2i 0.512 0.062 0.852
F 2i 0.969 0.539 0.153
Rb has 6 F at 2.71–2.86 Å; Xe has 2 F at 2.02 Å.
By those neighbours, the Rb polyhedra share corners and edges with one another and form sheets; no two Xe share an anion. All the bonds between cations and anions together form sheets.

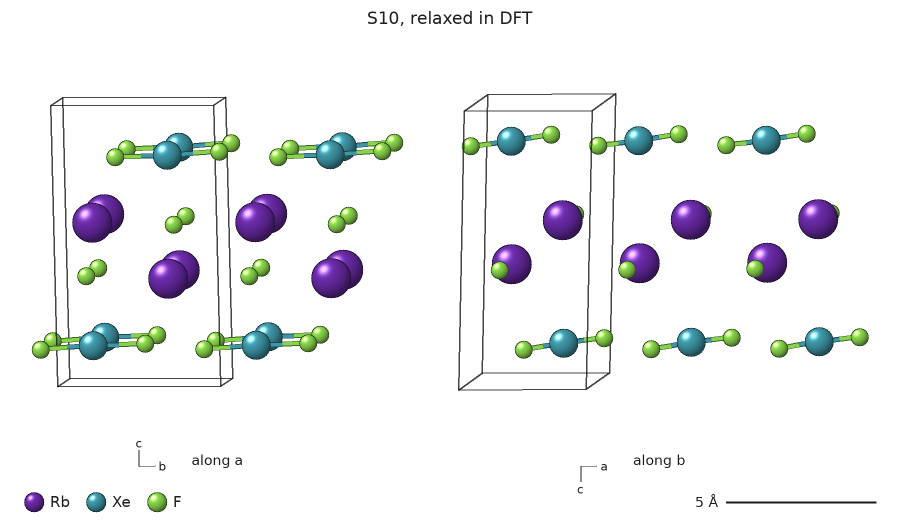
S10, relaxed in DFT, seen along a (left) and along b (right), with its conventional cell outlined. The bonds of Rb are left out.

Volume 21.85 Å³/atom. Energy +15.5 meV/atom above DFT's lowest, where the learned potential had +6.8 above its own lowest of these.
On the final k-mesh, 6×4×3, the largest force is 0.008 eV/Å.
The gap is 2.27 eV, and the smallest direct one 2.51 eV.
The valence top lies at Γ, and is 90% F p and 10% Rb p. Its inverse masses along x, y and z are 0.04, 1.05 and 0.01 per electron mass.
The conduction bottom lies at k = (0.167, 0.500, 0.000) in the calculated cell's axes, and is 52% Xe p, 38% F p, 4% F s and 4% Xe f. Its inverse masses along x, y and z are 0.44, 0.90 and 0.24 per electron mass.
The relaxation and the bands in r²SCAN+rVV10 took 530 s on 16 CPU cores (AMD EPYC).
In our DFT code, on that code's own k-mesh, r²SCAN without rVV10 gives a gap of 2.28 eV and the hybrid with 39.5% exact exchange 6.31 eV. That share is 1/ε∞, with ε∞ = 2.53 from r²SCAN's linear response for S2, since this one's own ε∞ wasn't calculated. Adding the shift gives 6.30 eV.
The bands nearest the valence top, in eV from it:
Γ: -2.06 -1.61 -0.38 -0.35 -0.32 -0.31 -0.07 0.00 2.79 3.07 6.31 7.90 8.24 8.45 9.31 9.36
X: -2.04 -1.64 -0.37 -0.37 -0.34 -0.30 -0.07 0.00 2.79 3.07 6.89 7.17 8.18 8.57 9.00 9.45
Y: -1.87 -1.79 -0.61 -0.61 -0.38 -0.37 -0.36 -0.36 2.37 2.38 7.73 7.76 8.20 8.20 8.88 9.05
Z: -1.58 -1.55 -0.27 -0.25 -0.22 -0.21 -0.05 -0.04 2.54 2.56 7.95 7.97 8.51 8.61 9.11 9.19
R_2: -1.69 -1.65 -0.66 -0.58 -0.30 -0.27 -0.25 -0.19 2.39 2.78 7.70 8.44 8.61 8.95 9.21 9.31
T_2: -1.65 -1.59 -0.66 -0.59 -0.27 -0.26 -0.26 -0.24 2.40 2.78 7.81 8.00 8.57 8.67 9.41 9.51
U_2: -1.58 -1.55 -0.25 -0.25 -0.22 -0.21 -0.05 -0.04 2.54 2.56 7.99 8.05 8.43 8.52 9.30 9.50
V_2: -1.87 -1.80 -0.62 -0.61 -0.41 -0.41 -0.34 -0.32 2.39 2.40 7.65 7.70 8.35 8.39 8.97 9.13
0.25 of the way from Γ to X: -2.06 -1.61 -0.38 -0.35 -0.32 -0.31 -0.07 0.00 2.79 3.07 6.36 7.86 8.17 8.49 9.24 9.32
0.5 of the way from Γ to X: -2.05 -1.62 -0.38 -0.36 -0.33 -0.31 -0.07 0.00 2.79 3.07 6.50 7.67 8.13 8.54 9.11 9.35
0.75 of the way from Γ to X: -2.04 -1.64 -0.37 -0.37 -0.33 -0.30 -0.07 0.00 2.79 3.07 6.71 7.38 8.16 8.57 9.03 9.40
0.25 of the way from Y to Γ: -1.94 -1.73 -0.55 -0.52 -0.38 -0.36 -0.35 -0.35 2.40 2.50 7.43 7.76 7.98 8.60 8.87 9.25
0.5 of the way from Y to Γ: -2.02 -1.67 -0.41 -0.39 -0.36 -0.33 -0.32 -0.26 2.54 2.74 6.88 7.82 8.14 8.40 9.19 9.45
0.75 of the way from Y to Γ: -2.06 -1.62 -0.38 -0.35 -0.33 -0.32 -0.15 -0.08 2.71 2.97 6.47 7.89 8.24 8.37 9.25 9.48
0.25 of the way from Γ to Z: -1.99 -1.63 -0.39 -0.37 -0.28 -0.26 -0.07 -0.01 2.73 2.98 6.57 8.01 8.38 8.57 9.13 9.19
0.5 of the way from Γ to Z: -1.78 -1.70 -0.37 -0.35 -0.24 -0.20 -0.07 -0.02 2.62 2.81 7.23 8.23 8.38 8.51 9.04 9.16
0.75 of the way from Γ to Z: -1.68 -1.60 -0.32 -0.28 -0.23 -0.19 -0.06 -0.03 2.54 2.65 7.92 8.12 8.17 8.62 9.07 9.28
0.25 of the way from R_2 to Γ: -1.74 -1.70 -0.56 -0.51 -0.33 -0.29 -0.25 -0.21 2.31 2.61 7.81 8.22 8.58 8.94 9.10 9.38
0.5 of the way from R_2 to Γ: -1.86 -1.84 -0.43 -0.37 -0.32 -0.29 -0.27 -0.21 2.36 2.45 7.57 8.01 8.43 8.77 8.98 9.47
0.75 of the way from R_2 to Γ: -1.99 -1.70 -0.40 -0.37 -0.29 -0.26 -0.15 -0.09 2.62 2.77 6.72 7.95 8.41 8.65 8.87 9.40
0.25 of the way from Γ to T_2: -1.99 -1.69 -0.40 -0.37 -0.29 -0.26 -0.15 -0.09 2.62 2.77 6.69 7.97 8.45 8.62 9.05 9.23
0.5 of the way from Γ to T_2: -1.88 -1.84 -0.43 -0.37 -0.32 -0.29 -0.27 -0.20 2.35 2.46 7.45 8.03 8.59 8.70 9.03 9.36
0.75 of the way from Γ to T_2: -1.73 -1.68 -0.57 -0.53 -0.34 -0.28 -0.27 -0.20 2.31 2.62 7.90 7.93 8.59 8.68 9.27 9.49
0.25 of the way from U_2 to Γ: -1.68 -1.61 -0.31 -0.28 -0.23 -0.17 -0.06 -0.03 2.53 2.66 7.85 7.96 8.52 8.59 9.16 9.47
0.5 of the way from U_2 to Γ: -1.78 -1.73 -0.38 -0.35 -0.24 -0.19 -0.07 -0.02 2.61 2.82 7.29 7.95 8.43 8.77 9.01 9.34
0.75 of the way from U_2 to Γ: -1.99 -1.64 -0.39 -0.37 -0.28 -0.26 -0.07 -0.01 2.73 2.98 6.61 7.96 8.29 8.68 9.01 9.35
0.25 of the way from Γ to V_2: -2.06 -1.63 -0.39 -0.36 -0.33 -0.31 -0.16 -0.08 2.71 2.97 6.51 7.84 8.16 8.47 9.27 9.47
0.5 of the way from Γ to V_2: -2.01 -1.68 -0.41 -0.40 -0.36 -0.33 -0.32 -0.26 2.55 2.75 6.97 7.72 8.12 8.55 9.26 9.43
0.75 of the way from Γ to V_2: -1.93 -1.75 -0.56 -0.53 -0.41 -0.38 -0.34 -0.32 2.41 2.52 7.40 7.88 7.98 8.67 9.04 9.21
The density of states per eV and atom, smeared by 0.1 eV, against the energy in eV from the valence top. An orbital's share counts only what lies in the atoms' spheres. Energies with no states are left out. Columns: total, F p, Rb p, Rb d, Xe p, Xe d.
-8.0: 0.70 0.03 0.58 0.00 0.01 0.00
-7.8: 2.08 0.09 1.75 0.00 0.03 0.00
-7.6: 1.88 0.06 1.65 0.00 0.02 0.00
-7.4: 1.20 0.03 1.08 0.00 0.01 0.00
-7.2: 0.34 0.10 0.14 0.00 0.06 0.00
-7.0: 1.32 0.58 0.16 0.00 0.37 0.00
-6.8: 0.45 0.21 0.04 0.00 0.14 0.00
-6.6: 0.01 0.00 0.00 0.00 0.00 0.00
-5.6: 0.03 0.01 0.00 0.00 0.01 0.00
-5.4: 0.30 0.11 0.00 0.00 0.09 0.00
-5.2: 0.60 0.22 0.01 0.00 0.18 0.00
-5.0: 0.71 0.27 0.01 0.00 0.22 0.00
-4.8: 0.69 0.28 0.01 0.00 0.21 0.00
-4.6: 0.68 0.28 0.01 0.00 0.21 0.00
-4.4: 0.64 0.27 0.01 0.00 0.20 0.00
-4.2: 0.30 0.13 0.00 0.00 0.10 0.00
-4.0: 0.20 0.14 0.00 0.00 0.02 0.00
-3.8: 1.01 0.75 0.01 0.00 0.02 0.03
-3.6: 1.53 1.15 0.01 0.00 0.03 0.05
-3.4: 1.88 1.45 0.01 0.00 0.03 0.06
-3.2: 1.33 1.06 0.01 0.00 0.01 0.04
-3.0: 0.09 0.07 0.00 0.00 0.00 0.00
-2.4: 0.17 0.08 0.00 0.00 0.06 0.00
-2.2: 0.81 0.35 0.00 0.00 0.28 0.00
-2.0: 0.97 0.41 0.00 0.00 0.35 0.00
-1.8: 1.11 0.49 0.00 0.00 0.40 0.00
-1.6: 0.87 0.39 0.00 0.00 0.31 0.00
-1.4: 0.06 0.03 0.00 0.00 0.02 0.00
-0.8: 0.08 0.06 0.00 0.00 0.00 0.00
-0.6: 0.57 0.42 0.00 0.01 0.00 0.00
-0.4: 2.49 1.86 0.04 0.02 0.05 0.00
-0.2: 2.37 1.76 0.06 0.02 0.06 0.00
0.0: 0.48 0.36 0.03 0.00 0.00 0.00
0.2: 0.03 0.02 0.00 0.00 0.00 0.00
2.2: 0.12 0.04 0.00 0.00 0.05 0.00
2.4: 0.60 0.19 0.00 0.00 0.25 0.00
2.6: 0.67 0.22 0.00 0.00 0.28 0.00
2.8: 0.41 0.14 0.00 0.00 0.17 0.00
3.0: 0.17 0.06 0.00 0.00 0.08 0.00
3.2: 0.02 0.01 0.00 0.00 0.01 0.00
6.2: 0.01 0.00 0.00 0.00 0.00 0.00
6.4: 0.01 0.00 0.00 0.00 0.00 0.00
6.6: 0.03 0.00 0.00 0.00 0.00 0.00
6.8: 0.05 0.00 0.00 0.00 0.00 0.00
7.0: 0.10 0.00 0.00 0.00 0.00 0.00
7.2: 0.07 0.00 0.00 0.00 0.00 0.00
7.4: 0.13 0.01 0.00 0.00 0.00 0.00
7.6: 0.22 0.01 0.00 0.01 0.00 0.01
7.8: 0.61 0.03 0.01 0.04 0.01 0.04
8.0: 0.57 0.03 0.01 0.05 0.01 0.04
8.2: 0.53 0.03 0.01 0.05 0.01 0.03
8.4: 0.54 0.03 0.01 0.06 0.01 0.03
8.6: 0.69 0.03 0.01 0.08 0.01 0.05
8.8: 0.50 0.02 0.01 0.06 0.01 0.04
9.0: 0.48 0.02 0.01 0.05 0.01 0.05
9.2: 0.69 0.04 0.01 0.07 0.02 0.07
9.4: 0.65 0.04 0.01 0.07 0.02 0.07
9.6: 0.55 0.03 0.01 0.05 0.01 0.07
9.8: 0.49 0.03 0.01 0.04 0.01 0.06
10.0: 0.61 0.03 0.01 0.05 0.01 0.09
10.2: 0.49 0.03 0.00 0.06 0.01 0.07
10.4: 0.52 0.03 0.00 0.08 0.01 0.07
10.6: 0.62 0.03 0.00 0.11 0.02 0.06
10.8: 0.76 0.04 0.01 0.15 0.03 0.06

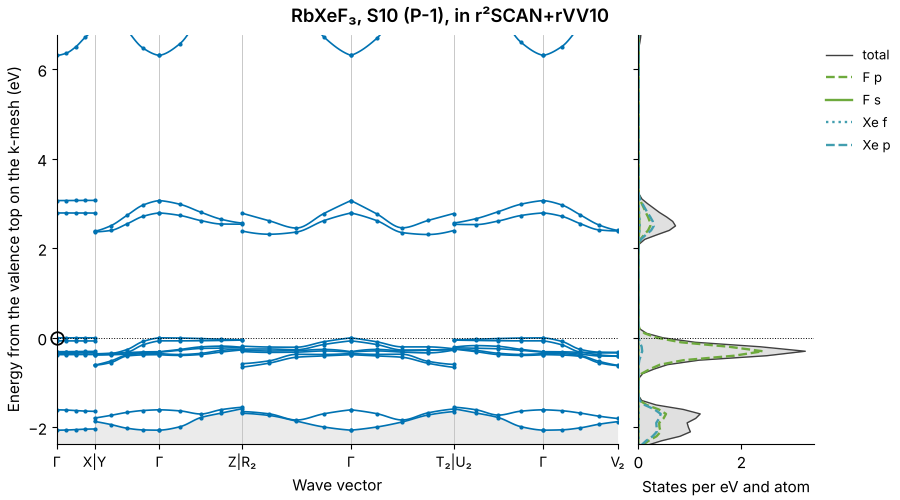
Bands and density of states of S10, in its cell of 10 atoms. The gap is 2.27 eV and indirect. The valence top lies at Γ with most weight on F p, and the conduction bottom at k = (0.17, 0.50, 0.00) in the calculated cell's axes with most on Xe p. Dots are calculated levels and lines join them in order of energy; only 16 bands round the valence top were kept, and any others lie in the grey areas. A ring marks the valence top.

S11, an ordered state, has 10 atoms in the cell that was calculated.
Its relaxation, from the learned potential's structure, with the volume in Å³/atom, the pressure in GPa, the largest force in eV/Å and the energy in meV/atom above the last step's:
22.096 +0.67 0.374 +2.04
21.657 +1.06 0.383 +2.20
21.911 +0.20 0.094 +0.14
21.898 0.00 0.005 0.00
Relaxed:
P-1; a 4.285, b 5.448, c 9.389, α 90.3, β 90.6, γ 92.5
Rb 2i 0.252 0.751 0.592
Xe 2i 0.246 0.747 0.154
F 2i 0.252 0.251 0.584
F 2i 0.985 0.047 0.152
F 2i 0.495 0.553 0.850
Rb has 6 F at 2.71–2.85 Å; Xe has 2 F at 2.02 Å.
By those neighbours, the Rb polyhedra share corners and edges with one another and form sheets; no two Xe share an anion. All the bonds between cations and anions together form sheets.

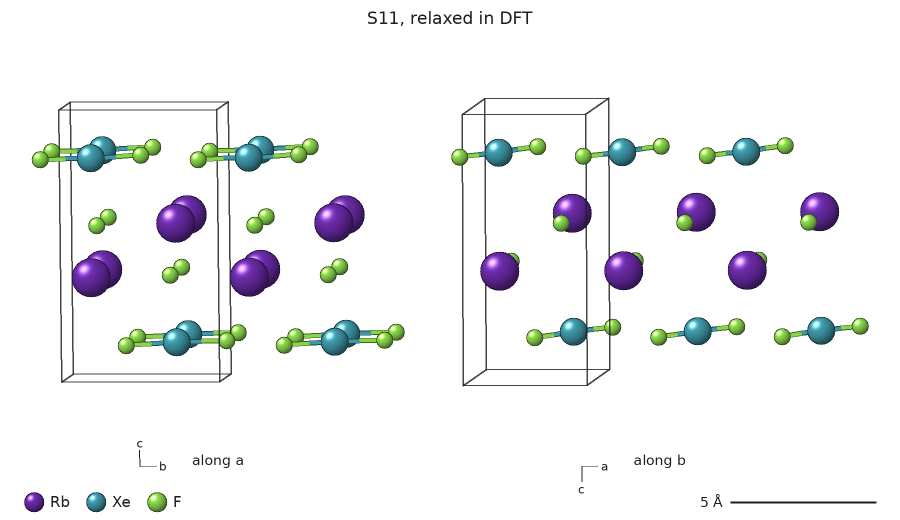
S11, relaxed in DFT, seen along a (left) and along b (right), with its conventional cell outlined. The bonds of Rb are left out.

Volume 21.90 Å³/atom. Energy +15.5 meV/atom above DFT's lowest, where the learned potential had +6.9 above its own lowest of these.
On the final k-mesh, 6×4×3, the largest force is 0.005 eV/Å.
The gap is 2.27 eV, and the smallest direct one 2.51 eV.
The valence top lies at Γ, and is 90% F p and 10% Rb p. Its inverse masses along x, y and z are 0.04, 1.05 and 0.01 per electron mass.
The conduction bottom lies at k = (0.167, 0.500, 0.000) in the calculated cell's axes, and is 52% Xe p, 38% F p, 4% F s and 4% Xe f. Its inverse masses along x, y and z are 0.42, 0.89 and 0.23 per electron mass.
The relaxation and the bands in r²SCAN+rVV10 took 573 s on 16 CPU cores (AMD EPYC).
In our DFT code, on that code's own k-mesh, r²SCAN without rVV10 gives a gap of 2.28 eV and the hybrid with 39.5% exact exchange 6.31 eV. That share is 1/ε∞, with ε∞ = 2.53 from r²SCAN's linear response for S2, since this one's own ε∞ wasn't calculated. Adding the shift gives 6.30 eV.
The bands nearest the valence top, in eV from it:
Γ: -2.11 -1.61 -0.38 -0.35 -0.32 -0.31 -0.07 0.00 2.78 3.06 6.29 7.89 8.25 8.42 9.28 9.33
X: -2.09 -1.65 -0.37 -0.37 -0.34 -0.31 -0.07 0.00 2.78 3.07 6.88 7.14 8.17 8.61 8.99 9.41
Y: -1.84 -1.83 -0.61 -0.61 -0.38 -0.38 -0.36 -0.36 2.37 2.37 7.73 7.73 8.18 8.18 8.95 8.99
Z: -1.58 -1.57 -0.27 -0.26 -0.22 -0.21 -0.05 -0.05 2.54 2.55 7.93 7.94 8.54 8.56 9.12 9.14
R_2: -1.71 -1.65 -0.66 -0.58 -0.31 -0.27 -0.26 -0.19 2.38 2.78 7.65 8.43 8.61 8.93 9.28 9.33
T_2: -1.65 -1.60 -0.66 -0.59 -0.28 -0.26 -0.26 -0.25 2.39 2.77 7.76 7.98 8.59 8.65 9.41 9.51
U_2: -1.58 -1.57 -0.25 -0.25 -0.22 -0.22 -0.05 -0.05 2.54 2.55 7.99 8.00 8.45 8.48 9.37 9.41
V_2: -1.85 -1.84 -0.62 -0.62 -0.41 -0.41 -0.34 -0.33 2.38 2.39 7.65 7.67 8.35 8.36 9.02 9.07
0.25 of the way from Γ to X: -2.11 -1.62 -0.38 -0.36 -0.33 -0.31 -0.07 0.00 2.78 3.06 6.34 7.85 8.17 8.48 9.22 9.29
0.5 of the way from Γ to X: -2.10 -1.63 -0.38 -0.36 -0.33 -0.31 -0.07 0.00 2.78 3.06 6.48 7.66 8.13 8.55 9.10 9.31
0.75 of the way from Γ to X: -2.09 -1.64 -0.37 -0.37 -0.34 -0.31 -0.07 0.00 2.78 3.07 6.70 7.36 8.15 8.59 9.02 9.37
0.25 of the way from Y to Γ: -1.94 -1.74 -0.55 -0.52 -0.38 -0.37 -0.35 -0.35 2.39 2.50 7.42 7.75 7.95 8.61 8.85 9.24
0.5 of the way from Y to Γ: -2.04 -1.67 -0.41 -0.39 -0.36 -0.33 -0.32 -0.26 2.54 2.73 6.87 7.81 8.11 8.41 9.16 9.45
0.75 of the way from Y to Γ: -2.10 -1.63 -0.38 -0.36 -0.33 -0.32 -0.15 -0.08 2.71 2.96 6.45 7.88 8.27 8.32 9.22 9.52
0.25 of the way from Γ to Z: -2.01 -1.64 -0.39 -0.38 -0.28 -0.26 -0.07 -0.01 2.72 2.98 6.56 8.00 8.40 8.53 9.13 9.15
0.5 of the way from Γ to Z: -1.79 -1.71 -0.37 -0.35 -0.24 -0.21 -0.06 -0.02 2.61 2.80 7.22 8.22 8.37 8.50 9.01 9.16
0.75 of the way from Γ to Z: -1.69 -1.61 -0.32 -0.28 -0.23 -0.19 -0.06 -0.03 2.54 2.64 7.89 8.09 8.16 8.61 9.06 9.24
0.25 of the way from R_2 to Γ: -1.74 -1.71 -0.57 -0.51 -0.33 -0.30 -0.25 -0.21 2.31 2.61 7.77 8.20 8.59 8.91 9.13 9.29
0.5 of the way from R_2 to Γ: -1.87 -1.85 -0.43 -0.37 -0.32 -0.29 -0.27 -0.21 2.36 2.44 7.56 7.99 8.43 8.75 8.98 9.37
0.75 of the way from R_2 to Γ: -2.02 -1.71 -0.41 -0.37 -0.30 -0.26 -0.15 -0.09 2.61 2.77 6.71 7.93 8.41 8.65 8.88 9.33
0.25 of the way from Γ to T_2: -2.02 -1.70 -0.41 -0.37 -0.29 -0.26 -0.15 -0.09 2.61 2.77 6.67 7.97 8.47 8.58 9.04 9.17
0.5 of the way from Γ to T_2: -1.89 -1.85 -0.44 -0.37 -0.32 -0.29 -0.27 -0.21 2.35 2.45 7.44 8.01 8.58 8.70 9.02 9.30
0.75 of the way from Γ to T_2: -1.73 -1.69 -0.57 -0.53 -0.34 -0.28 -0.27 -0.21 2.30 2.61 7.85 7.92 8.59 8.68 9.26 9.50
0.25 of the way from U_2 to Γ: -1.69 -1.62 -0.31 -0.29 -0.23 -0.18 -0.06 -0.03 2.52 2.65 7.84 7.93 8.49 8.60 9.22 9.37
0.5 of the way from U_2 to Γ: -1.80 -1.74 -0.37 -0.35 -0.24 -0.20 -0.07 -0.02 2.60 2.81 7.30 7.91 8.43 8.79 8.94 9.35
0.75 of the way from U_2 to Γ: -2.01 -1.64 -0.39 -0.38 -0.28 -0.26 -0.07 -0.01 2.72 2.98 6.60 7.94 8.32 8.63 8.98 9.33
0.25 of the way from Γ to V_2: -2.10 -1.63 -0.38 -0.36 -0.33 -0.32 -0.16 -0.08 2.71 2.96 6.50 7.83 8.18 8.43 9.22 9.42
0.5 of the way from Γ to V_2: -2.03 -1.69 -0.42 -0.40 -0.37 -0.33 -0.32 -0.26 2.54 2.74 6.97 7.69 8.11 8.56 9.21 9.40
0.75 of the way from Γ to V_2: -1.94 -1.76 -0.56 -0.53 -0.41 -0.38 -0.34 -0.32 2.40 2.51 7.39 7.87 7.95 8.70 9.03 9.17
The density of states per eV and atom, smeared by 0.1 eV, against the energy in eV from the valence top. An orbital's share counts only what lies in the atoms' spheres. Energies with no states are left out. Columns: total, F p, Rb p, Rb d, Xe p, Xe d.
-8.0: 0.73 0.03 0.60 0.00 0.01 0.00
-7.8: 2.09 0.09 1.76 0.00 0.03 0.00
-7.6: 1.87 0.06 1.64 0.00 0.02 0.00
-7.4: 1.18 0.03 1.07 0.00 0.01 0.00
-7.2: 0.36 0.11 0.14 0.00 0.07 0.00
-7.0: 1.32 0.58 0.16 0.00 0.37 0.00
-6.8: 0.43 0.20 0.04 0.00 0.13 0.00
-6.6: 0.01 0.00 0.00 0.00 0.00 0.00
-5.6: 0.03 0.01 0.00 0.00 0.01 0.00
-5.4: 0.30 0.11 0.00 0.00 0.09 0.00
-5.2: 0.57 0.21 0.01 0.00 0.18 0.00
-5.0: 0.79 0.31 0.01 0.00 0.25 0.00
-4.8: 0.68 0.27 0.01 0.00 0.21 0.00
-4.6: 0.68 0.28 0.01 0.00 0.21 0.00
-4.4: 0.63 0.27 0.01 0.00 0.19 0.00
-4.2: 0.28 0.12 0.00 0.00 0.09 0.00
-4.0: 0.21 0.14 0.00 0.00 0.02 0.00
-3.8: 1.05 0.77 0.01 0.00 0.02 0.03
-3.6: 1.54 1.16 0.01 0.00 0.03 0.05
-3.4: 1.88 1.45 0.01 0.00 0.03 0.06
-3.2: 1.29 1.02 0.01 0.00 0.01 0.04
-3.0: 0.08 0.06 0.00 0.00 0.00 0.00
-2.6: 0.01 0.00 0.00 0.00 0.00 0.00
-2.4: 0.19 0.08 0.00 0.00 0.06 0.00
-2.2: 0.82 0.35 0.00 0.00 0.28 0.00
-2.0: 0.97 0.41 0.00 0.00 0.35 0.00
-1.8: 1.13 0.50 0.00 0.00 0.41 0.00
-1.6: 0.84 0.38 0.00 0.00 0.30 0.00
-1.4: 0.06 0.03 0.00 0.00 0.02 0.00
-0.8: 0.09 0.06 0.00 0.00 0.00 0.00
-0.6: 0.57 0.42 0.00 0.01 0.00 0.00
-0.4: 2.52 1.88 0.04 0.02 0.05 0.00
-0.2: 2.34 1.74 0.06 0.02 0.06 0.00
0.0: 0.47 0.36 0.03 0.00 0.00 0.00
0.2: 0.03 0.02 0.00 0.00 0.00 0.00
2.2: 0.14 0.04 0.00 0.00 0.05 0.00
2.4: 0.62 0.19 0.00 0.00 0.25 0.00
2.6: 0.66 0.22 0.00 0.00 0.27 0.00
2.8: 0.40 0.14 0.00 0.00 0.17 0.00
3.0: 0.17 0.06 0.00 0.00 0.07 0.00
3.2: 0.02 0.01 0.00 0.00 0.01 0.00
6.2: 0.01 0.00 0.00 0.00 0.00 0.00
6.4: 0.01 0.00 0.00 0.00 0.00 0.00
6.6: 0.03 0.00 0.00 0.00 0.00 0.00
6.8: 0.05 0.00 0.00 0.00 0.00 0.00
7.0: 0.10 0.01 0.00 0.00 0.00 0.00
7.2: 0.06 0.00 0.00 0.00 0.00 0.00
7.4: 0.13 0.01 0.00 0.00 0.00 0.00
7.6: 0.28 0.02 0.00 0.02 0.00 0.02
7.8: 0.62 0.03 0.01 0.04 0.01 0.05
8.0: 0.55 0.03 0.01 0.05 0.01 0.04
8.2: 0.51 0.03 0.01 0.04 0.01 0.03
8.4: 0.52 0.03 0.01 0.06 0.01 0.03
8.6: 0.69 0.03 0.01 0.08 0.01 0.05
8.8: 0.45 0.02 0.01 0.05 0.01 0.04
9.0: 0.50 0.02 0.01 0.05 0.01 0.06
9.2: 0.78 0.04 0.01 0.08 0.02 0.08
9.4: 0.62 0.03 0.01 0.06 0.02 0.06
9.6: 0.55 0.03 0.01 0.05 0.01 0.07
9.8: 0.48 0.03 0.01 0.03 0.01 0.06
10.0: 0.61 0.03 0.00 0.05 0.01 0.09
10.2: 0.48 0.03 0.00 0.06 0.01 0.07
10.4: 0.52 0.03 0.00 0.08 0.01 0.07
10.6: 0.63 0.03 0.00 0.11 0.02 0.06
10.8: 0.78 0.04 0.01 0.15 0.03 0.06

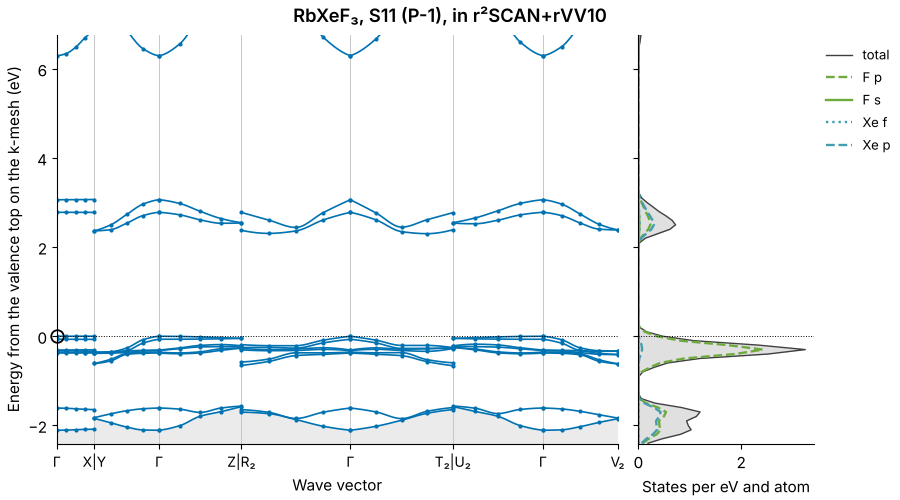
Bands and density of states of S11, in its cell of 10 atoms. The gap is 2.27 eV and indirect. The valence top lies at Γ with most weight on F p, and the conduction bottom at k = (0.17, 0.50, 0.00) in the calculated cell's axes with most on Xe p. Dots are calculated levels and lines join them in order of energy; only 16 bands round the valence top were kept, and any others lie in the grey areas. A ring marks the valence top.

S2, an ordered state, has 20 atoms in the cell that was calculated.
Its relaxation, from the learned potential's structure, with the volume in Å³/atom, the pressure in GPa, the largest force in eV/Å and the energy in meV/atom above the last step's:
20.761 +0.77 0.449 +2.56
20.349 +1.22 0.461 +2.89
20.629 +0.20 0.126 +0.22
20.578 +0.02 0.023 +0.02
20.598 +0.01 0.008 0.00
Relaxed:
Pmmn (origin choice 1); a 3.904, b 6.879, c 15.338, α 90.0, β 90.0, γ 90.0
Rb 2a 0.500 0.500 0.831
Rb 2b 0.500 0.000 0.958
Xe 2a 0.000 0.000 0.430
Xe 2a 0.500 0.500 0.279
F 4e 0.000 0.707 0.429
F 4e 0.500 0.794 0.288
F 4e 0.000 0.749 0.895
Rb has 6 or 8 F at 2.78–3.02 Å; Xe has 2 F at 2.02–2.03 Å.
By those neighbours, the Rb polyhedra share corners, edges and faces with one another and form sheets; no two Xe share an anion. All the bonds between cations and anions together form isolated groups and sheets.

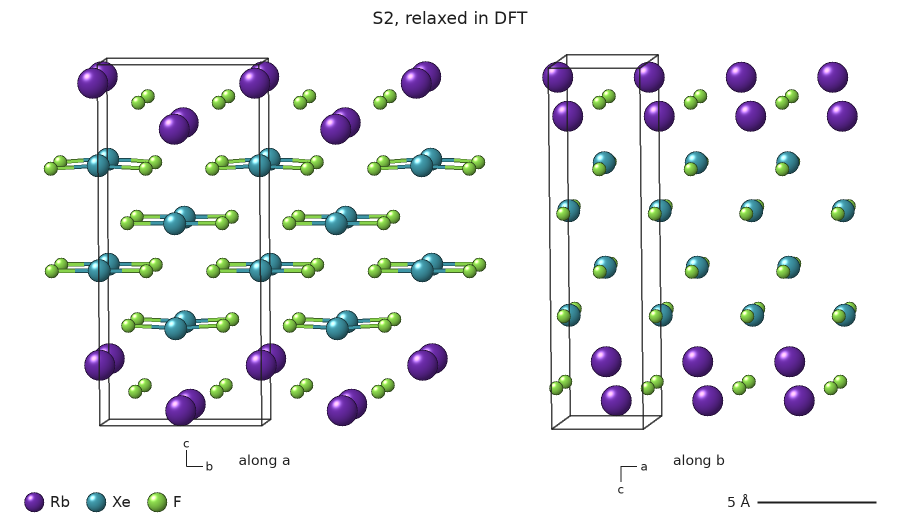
S2, relaxed in DFT, seen along a (left) and along b (right), with its conventional cell outlined. The bonds of Rb are left out.

Volume 20.60 Å³/atom. Energy 0.0 meV/atom above DFT's lowest, where the learned potential had +0.3 above its own lowest of these.
On the final k-mesh, 6×4×2, the largest force is 0.009 eV/Å.
The gap is 1.81 eV, and the smallest direct one 1.91 eV.
The valence top lies at Γ, and is 96% F p. Its inverse masses along x, y and z are 0.24, 0.54 and 0.00 per electron mass.
The conduction bottom lies at 0.5 of the way from Y to Γ, and is 48% Xe p, 41% F p, 5% F s and 4% Xe f. Its inverse masses along x, y and z are 0.57, 0.53 and 0.01 per electron mass.
The relaxation and the bands in r²SCAN+rVV10 took 1253 s on 16 CPU cores (AMD EPYC).
In our DFT code, on that code's own k-mesh, r²SCAN without rVV10 gives a gap of 1.80 eV and the hybrid with 39.5% exact exchange 5.71 eV. That share is 1/ε∞, with ε∞ = 2.53 from r²SCAN's linear response for this state. Adding the shift gives 5.72 eV.
The bands nearest the valence top, in eV from it:
Γ: -0.40 -0.28 -0.28 -0.26 -0.21 -0.14 -0.02 0.00 1.91 2.23 2.59 2.94 6.13 6.43 7.12 7.41
X: -0.30 -0.30 -0.29 -0.29 -0.12 -0.12 -0.09 -0.09 2.62 2.62 2.76 2.76 7.36 7.36 8.21 8.21
S: -0.30 -0.30 -0.22 -0.22 -0.20 -0.20 -0.19 -0.19 2.18 2.18 2.33 2.33 7.64 7.64 8.13 8.13
Y: -0.33 -0.33 -0.32 -0.32 -0.29 -0.29 -0.25 -0.25 1.87 1.87 2.14 2.14 6.77 6.77 7.38 7.38
Z: -0.40 -0.29 -0.27 -0.26 -0.21 -0.14 -0.02 0.00 1.91 2.23 2.59 2.94 6.21 6.42 7.00 7.56
U: -0.30 -0.30 -0.29 -0.29 -0.12 -0.12 -0.09 -0.09 2.62 2.62 2.76 2.76 7.35 7.35 8.14 8.14
R: -0.30 -0.30 -0.22 -0.22 -0.20 -0.20 -0.19 -0.19 2.18 2.18 2.33 2.33 7.64 7.64 8.10 8.10
T: -0.33 -0.33 -0.32 -0.32 -0.28 -0.28 -0.25 -0.25 1.87 1.87 2.13 2.13 6.77 6.77 7.47 7.47
0.1 of the way from Γ to X: -0.39 -0.29 -0.28 -0.26 -0.21 -0.15 -0.03 -0.01 1.93 2.23 2.60 2.94 6.20 6.51 7.19 7.48
0.2 of the way from Γ to X: -0.36 -0.32 -0.28 -0.26 -0.22 -0.16 -0.05 -0.02 1.97 2.26 2.61 2.94 6.37 6.73 7.36 7.68
0.3 of the way from Γ to X: -0.37 -0.34 -0.30 -0.27 -0.22 -0.17 -0.08 -0.05 2.03 2.29 2.62 2.94 6.62 7.04 7.57 7.98
0.4 of the way from Γ to X: -0.41 -0.32 -0.30 -0.28 -0.22 -0.18 -0.12 -0.07 2.11 2.34 2.64 2.94 6.91 7.38 7.75 8.30
0.5 of the way from Γ to X: -0.38 -0.33 -0.30 -0.28 -0.23 -0.17 -0.16 -0.10 2.21 2.40 2.66 2.93 7.17 7.64 7.84 8.33
0.6 of the way from Γ to X: -0.33 -0.33 -0.31 -0.27 -0.22 -0.17 -0.14 -0.11 2.31 2.45 2.68 2.92 7.37 7.70 7.93 8.21
0.7 of the way from Γ to X: -0.34 -0.32 -0.29 -0.28 -0.20 -0.16 -0.12 -0.12 2.42 2.51 2.70 2.90 7.45 7.60 8.05 8.16
0.8 of the way from Γ to X: -0.32 -0.31 -0.30 -0.27 -0.15 -0.15 -0.12 -0.10 2.52 2.56 2.71 2.86 7.42 7.48 8.14 8.18
0.9 of the way from Γ to X: -0.31 -0.30 -0.30 -0.28 -0.13 -0.12 -0.11 -0.08 2.60 2.60 2.72 2.81 7.37 7.39 8.18 8.21
0.1 of the way from X to S: -0.30 -0.30 -0.29 -0.29 -0.12 -0.12 -0.09 -0.09 2.61 2.61 2.75 2.75 7.36 7.36 8.21 8.21
0.2 of the way from X to S: -0.31 -0.31 -0.28 -0.28 -0.13 -0.13 -0.09 -0.09 2.58 2.58 2.72 2.72 7.38 7.38 8.21 8.21
0.3 of the way from X to S: -0.32 -0.32 -0.28 -0.28 -0.14 -0.14 -0.09 -0.09 2.54 2.54 2.67 2.67 7.41 7.41 8.22 8.22
0.4 of the way from X to S: -0.32 -0.32 -0.28 -0.28 -0.16 -0.16 -0.10 -0.10 2.48 2.48 2.61 2.61 7.44 7.44 8.22 8.22
0.5 of the way from X to S: -0.33 -0.33 -0.27 -0.27 -0.17 -0.17 -0.11 -0.11 2.41 2.41 2.54 2.54 7.48 7.48 8.21 8.21
0.6 of the way from X to S: -0.33 -0.33 -0.26 -0.26 -0.18 -0.18 -0.12 -0.12 2.34 2.34 2.48 2.48 7.52 7.52 8.19 8.19
0.7 of the way from X to S: -0.32 -0.32 -0.25 -0.25 -0.20 -0.20 -0.14 -0.14 2.27 2.27 2.42 2.42 7.57 7.57 8.17 8.17
0.8 of the way from X to S: -0.31 -0.31 -0.24 -0.24 -0.20 -0.20 -0.16 -0.16 2.22 2.22 2.37 2.37 7.60 7.60 8.15 8.15
0.9 of the way from X to S: -0.30 -0.30 -0.23 -0.23 -0.21 -0.21 -0.17 -0.17 2.19 2.19 2.34 2.34 7.63 7.63 8.13 8.13
0.1 of the way from S to Y: -0.30 -0.30 -0.23 -0.23 -0.21 -0.21 -0.17 -0.17 2.17 2.17 2.33 2.33 7.67 7.67 8.13 8.13
0.2 of the way from S to Y: -0.29 -0.29 -0.25 -0.25 -0.20 -0.20 -0.14 -0.14 2.16 2.16 2.31 2.31 7.74 7.74 8.15 8.15
0.3 of the way from S to Y: -0.29 -0.29 -0.26 -0.26 -0.19 -0.19 -0.12 -0.12 2.13 2.13 2.28 2.28 7.84 7.84 8.17 8.17
0.4 of the way from S to Y: -0.29 -0.29 -0.26 -0.26 -0.17 -0.17 -0.11 -0.11 2.10 2.10 2.25 2.25 7.88 7.88 8.20 8.20
0.5 of the way from S to Y: -0.30 -0.30 -0.27 -0.27 -0.17 -0.17 -0.11 -0.11 2.05 2.05 2.22 2.22 7.82 7.82 8.19 8.19
0.6 of the way from S to Y: -0.31 -0.31 -0.27 -0.27 -0.17 -0.17 -0.13 -0.13 2.00 2.00 2.19 2.19 7.68 7.68 7.99 7.99
0.7 of the way from S to Y: -0.32 -0.32 -0.28 -0.28 -0.19 -0.19 -0.17 -0.17 1.95 1.95 2.17 2.17 7.42 7.42 7.74 7.74
0.8 of the way from S to Y: -0.32 -0.32 -0.28 -0.28 -0.22 -0.22 -0.21 -0.21 1.91 1.91 2.15 2.15 7.10 7.10 7.57 7.57
0.9 of the way from S to Y: -0.32 -0.32 -0.30 -0.30 -0.27 -0.27 -0.24 -0.24 1.88 1.88 2.14 2.14 6.86 6.86 7.44 7.44
0.1 of the way from Y to Γ: -0.34 -0.33 -0.30 -0.30 -0.30 -0.26 -0.25 -0.24 1.83 1.91 2.14 2.17 6.75 6.77 7.34 7.43
0.2 of the way from Y to Γ: -0.35 -0.35 -0.29 -0.29 -0.27 -0.25 -0.22 -0.21 1.80 1.95 2.18 2.24 6.69 6.74 7.31 7.47
0.3 of the way from Y to Γ: -0.36 -0.35 -0.28 -0.27 -0.25 -0.24 -0.18 -0.18 1.79 1.98 2.23 2.35 6.61 6.69 7.28 7.49
0.4 of the way from Y to Γ: -0.37 -0.33 -0.28 -0.26 -0.26 -0.22 -0.15 -0.14 1.79 2.03 2.30 2.46 6.51 6.64 7.25 7.49
0.5 of the way from Y to Γ: -0.38 -0.32 -0.28 -0.26 -0.24 -0.20 -0.11 -0.10 1.81 2.07 2.38 2.58 6.42 6.58 7.22 7.47
0.6 of the way from Y to Γ: -0.39 -0.31 -0.28 -0.26 -0.23 -0.18 -0.08 -0.07 1.84 2.12 2.44 2.70 6.33 6.54 7.19 7.45
0.7 of the way from Y to Γ: -0.39 -0.30 -0.28 -0.26 -0.23 -0.16 -0.05 -0.04 1.86 2.16 2.51 2.80 6.25 6.49 7.16 7.43
0.8 of the way from Y to Γ: -0.40 -0.29 -0.28 -0.26 -0.22 -0.15 -0.03 -0.02 1.89 2.20 2.55 2.87 6.18 6.46 7.14 7.42
0.9 of the way from Y to Γ: -0.40 -0.28 -0.28 -0.26 -0.21 -0.14 -0.02 -0.01 1.91 2.22 2.58 2.92 6.15 6.44 7.13 7.41
0.1 of the way from Γ to Z: -0.40 -0.28 -0.28 -0.26 -0.21 -0.14 -0.02 0.00 1.91 2.23 2.59 2.94 6.13 6.43 7.12 7.41
0.2 of the way from Γ to Z: -0.40 -0.28 -0.28 -0.26 -0.21 -0.14 -0.02 0.00 1.91 2.23 2.59 2.94 6.14 6.43 7.11 7.42
0.3 of the way from Γ to Z: -0.40 -0.28 -0.27 -0.26 -0.21 -0.14 -0.02 0.00 1.91 2.23 2.59 2.94 6.15 6.43 7.09 7.43
0.4 of the way from Γ to Z: -0.40 -0.28 -0.27 -0.26 -0.21 -0.14 -0.02 0.00 1.91 2.23 2.59 2.94 6.16 6.43 7.08 7.45
0.5 of the way from Γ to Z: -0.40 -0.28 -0.27 -0.26 -0.21 -0.14 -0.02 0.00 1.91 2.23 2.59 2.94 6.17 6.43 7.06 7.47
0.6 of the way from Γ to Z: -0.40 -0.28 -0.27 -0.26 -0.21 -0.14 -0.02 0.00 1.91 2.23 2.59 2.94 6.18 6.42 7.04 7.49
0.7 of the way from Γ to Z: -0.40 -0.29 -0.27 -0.26 -0.21 -0.14 -0.02 0.00 1.91 2.23 2.59 2.94 6.19 6.42 7.02 7.51
0.8 of the way from Γ to Z: -0.40 -0.29 -0.27 -0.26 -0.21 -0.14 -0.02 0.00 1.91 2.23 2.59 2.94 6.20 6.42 7.01 7.53
0.9 of the way from Γ to Z: -0.40 -0.29 -0.27 -0.26 -0.21 -0.14 -0.02 0.00 1.91 2.23 2.59 2.94 6.21 6.42 7.00 7.55
0.1 of the way from Z to U: -0.39 -0.30 -0.28 -0.26 -0.21 -0.15 -0.03 -0.01 1.93 2.23 2.60 2.94 6.28 6.49 7.06 7.62
0.2 of the way from Z to U: -0.36 -0.33 -0.28 -0.26 -0.22 -0.16 -0.05 -0.02 1.97 2.26 2.61 2.94 6.46 6.70 7.24 7.80
0.3 of the way from Z to U: -0.37 -0.34 -0.30 -0.27 -0.22 -0.17 -0.08 -0.05 2.03 2.29 2.62 2.94 6.72 6.99 7.49 8.04
0.4 of the way from Z to U: -0.41 -0.32 -0.30 -0.28 -0.22 -0.17 -0.12 -0.07 2.11 2.34 2.64 2.94 7.00 7.31 7.75 8.07
0.5 of the way from Z to U: -0.38 -0.33 -0.30 -0.28 -0.23 -0.16 -0.16 -0.10 2.21 2.40 2.66 2.93 7.26 7.57 7.95 8.00
0.6 of the way from Z to U: -0.33 -0.33 -0.32 -0.27 -0.22 -0.17 -0.14 -0.11 2.31 2.46 2.68 2.92 7.43 7.67 7.95 8.04
0.7 of the way from Z to U: -0.34 -0.32 -0.29 -0.28 -0.20 -0.16 -0.12 -0.12 2.42 2.51 2.70 2.90 7.48 7.58 8.02 8.08
0.8 of the way from Z to U: -0.32 -0.31 -0.30 -0.27 -0.15 -0.15 -0.12 -0.10 2.52 2.56 2.71 2.86 7.43 7.46 8.08 8.11
0.9 of the way from Z to U: -0.31 -0.30 -0.30 -0.28 -0.13 -0.12 -0.11 -0.08 2.59 2.60 2.72 2.81 7.38 7.38 8.12 8.14
0.1 of the way from U to R: -0.30 -0.30 -0.29 -0.29 -0.12 -0.12 -0.09 -0.09 2.61 2.61 2.75 2.75 7.36 7.36 8.14 8.14
0.2 of the way from U to R: -0.31 -0.31 -0.28 -0.28 -0.13 -0.13 -0.09 -0.09 2.58 2.58 2.72 2.72 7.38 7.38 8.14 8.14
0.3 of the way from U to R: -0.32 -0.32 -0.28 -0.28 -0.14 -0.14 -0.09 -0.09 2.54 2.54 2.67 2.67 7.40 7.40 8.15 8.15
0.4 of the way from U to R: -0.32 -0.32 -0.28 -0.28 -0.16 -0.16 -0.10 -0.10 2.48 2.48 2.61 2.61 7.44 7.44 8.15 8.15
0.5 of the way from U to R: -0.33 -0.33 -0.27 -0.27 -0.17 -0.17 -0.11 -0.11 2.41 2.41 2.54 2.54 7.48 7.48 8.15 8.15
0.6 of the way from U to R: -0.33 -0.33 -0.26 -0.26 -0.18 -0.18 -0.12 -0.12 2.34 2.34 2.48 2.48 7.52 7.52 8.14 8.14
0.7 of the way from U to R: -0.32 -0.32 -0.25 -0.25 -0.20 -0.20 -0.14 -0.14 2.27 2.27 2.42 2.42 7.56 7.56 8.13 8.13
0.8 of the way from U to R: -0.31 -0.31 -0.24 -0.24 -0.20 -0.20 -0.16 -0.16 2.22 2.22 2.37 2.37 7.60 7.60 8.12 8.12
0.9 of the way from U to R: -0.30 -0.30 -0.23 -0.23 -0.21 -0.21 -0.17 -0.17 2.19 2.19 2.34 2.34 7.63 7.63 8.10 8.10
0.1 of the way from R to T: -0.30 -0.30 -0.23 -0.23 -0.21 -0.21 -0.16 -0.16 2.17 2.17 2.32 2.32 7.67 7.67 8.10 8.10
0.2 of the way from R to T: -0.29 -0.29 -0.25 -0.25 -0.20 -0.20 -0.14 -0.14 2.16 2.16 2.31 2.31 7.75 7.75 8.11 8.11
0.3 of the way from R to T: -0.29 -0.29 -0.26 -0.26 -0.19 -0.19 -0.12 -0.12 2.13 2.13 2.28 2.28 7.86 7.86 8.11 8.11
0.4 of the way from R to T: -0.29 -0.29 -0.26 -0.26 -0.17 -0.17 -0.11 -0.11 2.10 2.10 2.25 2.25 7.95 7.95 8.09 8.09
0.5 of the way from R to T: -0.30 -0.30 -0.27 -0.27 -0.17 -0.17 -0.11 -0.11 2.05 2.05 2.22 2.22 7.93 7.93 8.06 8.06
0.6 of the way from R to T: -0.31 -0.31 -0.27 -0.27 -0.17 -0.17 -0.13 -0.13 2.00 2.00 2.19 2.19 7.76 7.76 7.97 7.97
0.7 of the way from R to T: -0.32 -0.32 -0.28 -0.28 -0.19 -0.19 -0.17 -0.17 1.95 1.95 2.17 2.17 7.44 7.44 7.85 7.85
0.8 of the way from R to T: -0.32 -0.32 -0.29 -0.29 -0.22 -0.22 -0.21 -0.21 1.91 1.91 2.15 2.15 7.10 7.10 7.69 7.69
0.9 of the way from R to T: -0.32 -0.32 -0.30 -0.30 -0.26 -0.26 -0.24 -0.24 1.88 1.88 2.14 2.14 6.86 6.86 7.54 7.54
0.1 of the way from T to Z: -0.34 -0.33 -0.30 -0.30 -0.30 -0.26 -0.25 -0.24 1.83 1.91 2.14 2.17 6.74 6.78 7.42 7.53
0.2 of the way from T to Z: -0.35 -0.34 -0.29 -0.29 -0.27 -0.26 -0.22 -0.21 1.80 1.95 2.17 2.24 6.68 6.75 7.37 7.59
0.3 of the way from T to Z: -0.35 -0.35 -0.28 -0.27 -0.26 -0.24 -0.18 -0.18 1.79 1.99 2.23 2.35 6.61 6.71 7.31 7.62
0.4 of the way from T to Z: -0.37 -0.33 -0.28 -0.26 -0.26 -0.22 -0.15 -0.14 1.79 2.03 2.30 2.46 6.53 6.66 7.25 7.59
0.5 of the way from T to Z: -0.38 -0.32 -0.28 -0.26 -0.24 -0.20 -0.11 -0.10 1.81 2.08 2.37 2.58 6.45 6.60 7.18 7.57
0.6 of the way from T to Z: -0.38 -0.31 -0.27 -0.26 -0.23 -0.18 -0.08 -0.07 1.84 2.12 2.44 2.70 6.37 6.54 7.11 7.57
0.7 of the way from T to Z: -0.39 -0.30 -0.27 -0.26 -0.23 -0.16 -0.05 -0.04 1.86 2.17 2.50 2.80 6.30 6.49 7.06 7.56
0.8 of the way from T to Z: -0.39 -0.29 -0.27 -0.26 -0.22 -0.15 -0.03 -0.02 1.89 2.20 2.55 2.87 6.25 6.45 7.03 7.56
0.9 of the way from T to Z: -0.40 -0.29 -0.27 -0.26 -0.21 -0.14 -0.02 -0.01 1.91 2.22 2.58 2.92 6.22 6.42 7.00 7.56
0.1 of the way from X to U: -0.30 -0.30 -0.29 -0.29 -0.12 -0.12 -0.09 -0.09 2.62 2.62 2.76 2.76 7.36 7.36 8.21 8.21
0.2 of the way from X to U: -0.30 -0.30 -0.29 -0.29 -0.12 -0.12 -0.09 -0.09 2.62 2.62 2.76 2.76 7.36 7.36 8.20 8.20
0.3 of the way from X to U: -0.30 -0.30 -0.29 -0.29 -0.12 -0.12 -0.09 -0.09 2.62 2.62 2.76 2.76 7.36 7.36 8.19 8.19
0.4 of the way from X to U: -0.30 -0.30 -0.29 -0.29 -0.12 -0.12 -0.09 -0.09 2.62 2.62 2.76 2.76 7.36 7.36 8.18 8.18
0.5 of the way from X to U: -0.30 -0.30 -0.29 -0.29 -0.12 -0.12 -0.09 -0.09 2.62 2.62 2.76 2.76 7.36 7.36 8.17 8.17
0.6 of the way from X to U: -0.30 -0.30 -0.29 -0.29 -0.12 -0.12 -0.09 -0.09 2.62 2.62 2.76 2.76 7.35 7.35 8.16 8.16
0.7 of the way from X to U: -0.30 -0.30 -0.29 -0.29 -0.12 -0.12 -0.09 -0.09 2.62 2.62 2.76 2.76 7.35 7.35 8.15 8.15
0.8 of the way from X to U: -0.30 -0.30 -0.29 -0.29 -0.12 -0.12 -0.09 -0.09 2.62 2.62 2.76 2.76 7.35 7.35 8.14 8.14
0.9 of the way from X to U: -0.30 -0.30 -0.29 -0.29 -0.12 -0.12 -0.09 -0.09 2.62 2.62 2.76 2.76 7.35 7.35 8.14 8.14
0.1 of the way from Y to T: -0.33 -0.33 -0.32 -0.32 -0.29 -0.29 -0.25 -0.25 1.87 1.87 2.14 2.14 6.77 6.77 7.39 7.39
0.2 of the way from Y to T: -0.33 -0.33 -0.32 -0.32 -0.29 -0.29 -0.25 -0.25 1.87 1.87 2.14 2.14 6.77 6.77 7.39 7.39
0.3 of the way from Y to T: -0.33 -0.33 -0.32 -0.32 -0.29 -0.29 -0.25 -0.25 1.87 1.87 2.14 2.14 6.77 6.77 7.40 7.40
0.4 of the way from Y to T: -0.33 -0.33 -0.32 -0.32 -0.29 -0.29 -0.25 -0.25 1.87 1.87 2.14 2.14 6.77 6.77 7.41 7.41
0.5 of the way from Y to T: -0.33 -0.33 -0.32 -0.32 -0.29 -0.29 -0.25 -0.25 1.87 1.87 2.14 2.14 6.77 6.77 7.42 7.42
0.6 of the way from Y to T: -0.33 -0.33 -0.32 -0.32 -0.28 -0.28 -0.25 -0.25 1.87 1.87 2.13 2.13 6.77 6.77 7.44 7.44
0.7 of the way from Y to T: -0.33 -0.33 -0.32 -0.32 -0.28 -0.28 -0.25 -0.25 1.87 1.87 2.13 2.13 6.77 6.77 7.45 7.45
0.8 of the way from Y to T: -0.33 -0.33 -0.32 -0.32 -0.28 -0.28 -0.25 -0.25 1.87 1.87 2.13 2.13 6.77 6.77 7.46 7.46
0.9 of the way from Y to T: -0.33 -0.33 -0.32 -0.32 -0.28 -0.28 -0.25 -0.25 1.87 1.87 2.13 2.13 6.77 6.77 7.47 7.47
0.1 of the way from S to R: -0.30 -0.30 -0.22 -0.22 -0.20 -0.20 -0.19 -0.19 2.18 2.18 2.33 2.33 7.64 7.64 8.12 8.12
0.2 of the way from S to R: -0.30 -0.30 -0.22 -0.22 -0.20 -0.20 -0.19 -0.19 2.18 2.18 2.33 2.33 7.64 7.64 8.12 8.12
0.3 of the way from S to R: -0.30 -0.30 -0.22 -0.22 -0.20 -0.20 -0.19 -0.19 2.18 2.18 2.33 2.33 7.64 7.64 8.12 8.12
0.4 of the way from S to R: -0.30 -0.30 -0.22 -0.22 -0.20 -0.20 -0.19 -0.19 2.18 2.18 2.33 2.33 7.64 7.64 8.12 8.12
0.5 of the way from S to R: -0.30 -0.30 -0.22 -0.22 -0.20 -0.20 -0.19 -0.19 2.18 2.18 2.33 2.33 7.64 7.64 8.11 8.11
0.6 of the way from S to R: -0.30 -0.30 -0.22 -0.22 -0.20 -0.20 -0.19 -0.19 2.18 2.18 2.33 2.33 7.64 7.64 8.11 8.11
0.7 of the way from S to R: -0.30 -0.30 -0.22 -0.22 -0.20 -0.20 -0.19 -0.19 2.18 2.18 2.33 2.33 7.64 7.64 8.11 8.11
0.8 of the way from S to R: -0.30 -0.30 -0.22 -0.22 -0.20 -0.20 -0.19 -0.19 2.18 2.18 2.33 2.33 7.64 7.64 8.10 8.10
0.9 of the way from S to R: -0.30 -0.30 -0.22 -0.22 -0.20 -0.20 -0.19 -0.19 2.18 2.18 2.33 2.33 7.64 7.64 8.10 8.10
The density of states per eV and atom, smeared by 0.1 eV, against the energy in eV from the valence top. An orbital's share counts only what lies in the atoms' spheres. Energies with no states are left out. Columns: total, F p, Rb p, Rb d, Xe p, Xe d.
-8.0: 1.19 0.04 1.03 0.00 0.01 0.00
-7.8: 0.81 0.02 0.70 0.00 0.01 0.00
-7.6: 0.94 0.14 0.63 0.00 0.08 0.00
-7.4: 2.26 0.37 1.42 0.00 0.23 0.00
-7.2: 1.75 0.36 0.97 0.00 0.23 0.00
-7.0: 0.32 0.11 0.10 0.00 0.07 0.00
-6.8: 0.01 0.01 0.00 0.00 0.00 0.00
-6.2: 0.06 0.02 0.00 0.00 0.02 0.00
-6.0: 0.20 0.07 0.00 0.00 0.06 0.00
-5.8: 0.28 0.10 0.00 0.00 0.09 0.00
-5.6: 0.50 0.18 0.01 0.00 0.16 0.00
-5.4: 0.46 0.18 0.00 0.00 0.14 0.00
-5.2: 0.49 0.20 0.00 0.00 0.14 0.00
-5.0: 0.73 0.31 0.01 0.00 0.21 0.00
-4.8: 0.75 0.33 0.01 0.00 0.21 0.00
-4.6: 0.30 0.15 0.00 0.00 0.08 0.00
-4.4: 0.31 0.19 0.00 0.00 0.05 0.01
-4.2: 0.38 0.26 0.00 0.00 0.02 0.01
-4.0: 1.20 0.88 0.01 0.00 0.04 0.03
-3.8: 1.43 1.07 0.01 0.00 0.05 0.04
-3.6: 1.48 1.14 0.00 0.00 0.04 0.04
-3.4: 1.17 0.94 0.00 0.00 0.01 0.03
-3.2: 0.27 0.22 0.00 0.00 0.00 0.00
-3.0: 0.11 0.06 0.00 0.00 0.02 0.00
-2.8: 0.28 0.14 0.00 0.00 0.08 0.00
-2.6: 0.47 0.22 0.00 0.00 0.15 0.00
-2.4: 0.51 0.22 0.00 0.00 0.17 0.00
-2.2: 0.71 0.29 0.00 0.00 0.27 0.00
-2.0: 0.91 0.36 0.00 0.00 0.37 0.00
-1.8: 0.56 0.22 0.00 0.00 0.24 0.00
-1.6: 0.36 0.14 0.00 0.00 0.16 0.00
-1.4: 0.08 0.03 0.00 0.00 0.04 0.00
-1.2: 0.01 0.00 0.00 0.00 0.01 0.00
-0.8: 0.07 0.05 0.00 0.00 0.00 0.00
-0.6: 0.92 0.67 0.01 0.01 0.01 0.00
-0.4: 2.02 1.52 0.04 0.02 0.02 0.00
-0.2: 2.37 1.80 0.07 0.02 0.02 0.00
0.0: 0.60 0.46 0.02 0.00 0.00 0.00
0.2: 0.01 0.01 0.00 0.00 0.00 0.00
1.6: 0.01 0.00 0.00 0.00 0.00 0.00
1.8: 0.11 0.03 0.00 0.00 0.04 0.00
2.0: 0.30 0.10 0.00 0.00 0.12 0.00
2.2: 0.50 0.16 0.00 0.00 0.21 0.00
2.4: 0.48 0.16 0.00 0.00 0.20 0.00
2.6: 0.40 0.14 0.00 0.00 0.17 0.00
2.8: 0.14 0.05 0.00 0.00 0.06 0.00
3.0: 0.06 0.03 0.00 0.00 0.03 0.00
6.2: 0.02 0.00 0.00 0.00 0.00 0.00
6.4: 0.05 0.00 0.00 0.00 0.00 0.00
6.6: 0.06 0.00 0.00 0.00 0.00 0.00
6.8: 0.07 0.00 0.00 0.00 0.00 0.00
7.0: 0.10 0.00 0.00 0.00 0.00 0.01
7.2: 0.13 0.00 0.00 0.00 0.00 0.01
7.4: 0.26 0.01 0.00 0.01 0.01 0.03
7.6: 0.40 0.01 0.00 0.02 0.01 0.04
7.8: 0.32 0.01 0.00 0.02 0.01 0.03
8.0: 0.40 0.02 0.01 0.05 0.01 0.03
8.2: 0.45 0.03 0.01 0.05 0.01 0.03
8.4: 0.31 0.01 0.01 0.03 0.01 0.02
8.6: 0.44 0.02 0.01 0.05 0.01 0.04
8.8: 0.58 0.04 0.01 0.05 0.01 0.06
9.0: 0.53 0.03 0.01 0.06 0.01 0.04
9.2: 0.50 0.03 0.01 0.05 0.01 0.05
9.4: 0.45 0.02 0.01 0.05 0.01 0.05
9.6: 0.54 0.03 0.01 0.07 0.01 0.06
9.8: 0.76 0.05 0.01 0.09 0.02 0.09
10.0: 0.74 0.05 0.01 0.10 0.02 0.08
10.2: 0.63 0.04 0.01 0.08 0.01 0.07
10.4: 0.71 0.04 0.01 0.12 0.01 0.07
10.6: 0.67 0.03 0.01 0.12 0.01 0.06
10.8: 0.77 0.04 0.01 0.15 0.02 0.08
11.0: 0.70 0.03 0.01 0.15 0.02 0.07
11.2: 0.57 0.03 0.00 0.12 0.01 0.07
11.4: 0.62 0.03 0.00 0.12 0.01 0.08
11.6: 0.65 0.03 0.00 0.14 0.01 0.09
11.8: 0.80 0.04 0.01 0.17 0.01 0.11
12.0: 0.78 0.04 0.01 0.18 0.01 0.10
12.2: 0.88 0.05 0.01 0.22 0.01 0.13
12.4: 0.78 0.04 0.01 0.20 0.01 0.11
12.6: 0.64 0.03 0.01 0.16 0.01 0.10
12.8: 0.69 0.03 0.01 0.19 0.01 0.10
13.0: 0.73 0.04 0.01 0.24 0.01 0.08

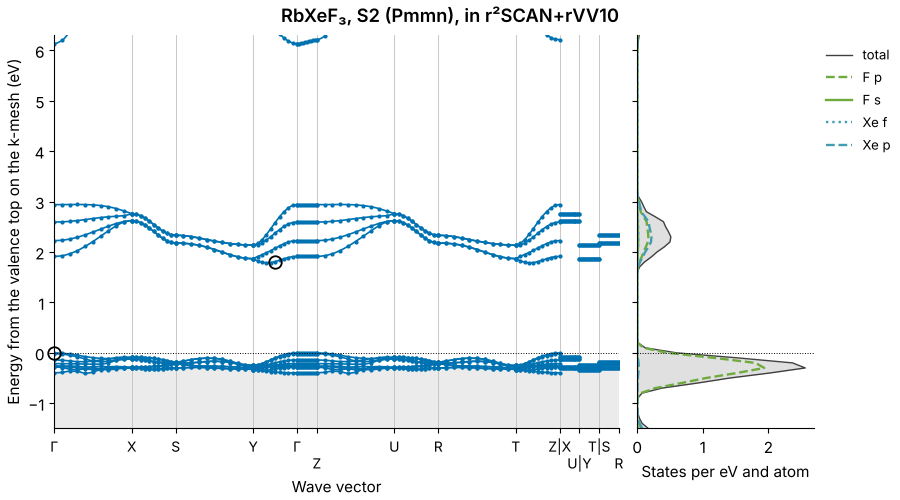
Bands and density of states of S2, in its cell of 20 atoms. The gap is 1.81 eV on the k-mesh, which misses an edge, and 1.79 eV along this path. On the mesh the valence top has most weight on F p, and the conduction bottom on Xe p. Dots are calculated levels and lines join them in order of energy; only 16 bands round the valence top were kept, and any others lie in the grey areas. Rings mark the band edges.

S20, an ordered state, has 20 atoms in the cell that was calculated.
Relaxed:
P1; a 4.294, b 5.472, c 18.867, α 90.9, β 91.5, γ 91.2
Rb 0.100 0.989 0.213
Rb 0.612 0.494 0.304
Rb 0.026 0.958 0.709
Rb 0.537 0.464 0.800
Xe 0.585 0.481 0.086
Xe 0.111 0.997 0.430
Xe 0.527 0.455 0.582
Xe 0.054 0.971 0.926
F 0.853 0.302 0.434
F 0.851 0.789 0.084
F 0.318 0.173 0.083
F 0.372 0.695 0.430
F 0.609 0.994 0.301
F 0.101 0.489 0.216
F 0.789 0.271 0.928
F 0.267 0.758 0.582
F 0.783 0.149 0.579
F 0.319 0.670 0.929
F 0.536 0.963 0.796
F 0.028 0.458 0.712
Rb has 6 F at 2.70–2.86 Å; Xe has 2 F at 2.02 Å.
By those neighbours, the Rb polyhedra share corners and edges with one another and form sheets; no two Xe share an anion. All the bonds between cations and anions together form sheets.
Volume 22.15 Å³/atom. Energy +19.0 meV/atom above DFT's lowest, where the learned potential had +8.6 above its own lowest of these.
On the final k-mesh, 6×4×2, the largest force is 0.009 eV/Å.
The gap is 2.31 eV, and the smallest direct one 2.53 eV.
The valence top lies at Γ, and is 90% F p and 10% Rb p, 2-fold degenerate or nearly so. Its inverse masses along x, y and z, as a mean over those bands, are 0.04, 1.03 and 0.00 per electron mass.
The conduction bottom lies at k = (0.167, 0.500, 0.000) in the calculated cell's axes, and is 52% Xe p, 38% F p, 4% F s and 4% Xe f. Its inverse masses along x, y and z are 0.36, 0.86 and 0.02 per electron mass.
The relaxation and the bands in r²SCAN+rVV10 took 1971 s on 16 CPU cores (AMD EPYC).
In our DFT code, on that code's own k-mesh, r²SCAN without rVV10 gives a gap of 2.31 eV and the hybrid with 39.5% exact exchange 6.34 eV. That share is 1/ε∞, with ε∞ = 2.53 from r²SCAN's linear response for S2, since this one's own ε∞ wasn't calculated. Adding the shift gives 6.34 eV.

S3, an ordered state, has 20 atoms in the cell that was calculated.
Its relaxation, from the learned potential's structure, with the volume in Å³/atom, the pressure in GPa, the largest force in eV/Å and the energy in meV/atom above the last step's:
21.414 +0.69 0.426 +1.96
20.988 +1.12 0.432 +2.26
21.294 +0.18 0.125 +0.48
21.113 -0.13 0.237 +1.54
21.268 0.00 0.019 +0.03
21.224 0.00 0.033 +0.09
21.239 +0.01 0.006 0.00
Relaxed:
C2/m; a 26.615, b 3.938, c 8.106, α 90.0, β 90.6, γ 90.0
Rb 4i 0.195 0.000 0.622
Rb 4i 0.296 0.500 0.873
Xe 4i 0.434 0.500 0.129
Xe 4i 0.071 0.500 0.374
F 4i 0.194 0.500 0.876
F 4i 0.300 0.000 0.629
F 4i 0.030 0.000 0.652
F 4i 0.391 0.000 0.410
F 4i 0.030 0.500 0.162
F 4i 0.101 0.000 0.093
Rb has 6 or 7 F at 2.74–3.03 Å; Xe has 2 F at 2.01–2.02 Å.
By those neighbours, the Rb polyhedra share corners, edges and faces with one another and form sheets; no two Xe share an anion. All the bonds between cations and anions together form sheets.

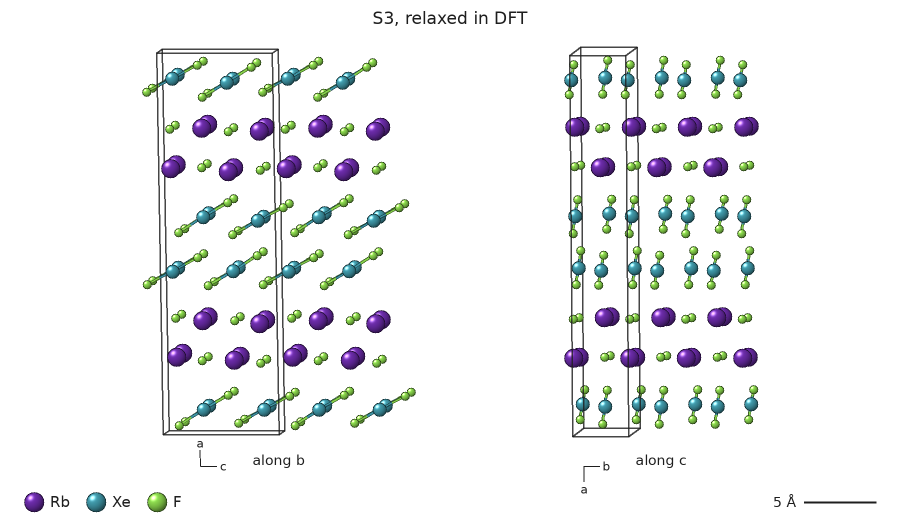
S3, relaxed in DFT, seen along b (left) and along c (right), with its conventional cell outlined. The bonds of Rb are left out.

Volume 21.24 Å³/atom. Energy +7.0 meV/atom above DFT's lowest, where the learned potential had +0.4 above its own lowest of these.
On the final k-mesh, 6×3×2, the largest force is 0.011 eV/Å.
The gap is 1.69 eV, and the smallest direct one 1.73 eV.
The valence top lies at C, and is 92% F p and 8% Rb p, 2-fold degenerate or nearly so. Its inverse masses along x, y and z, as a mean over those bands, are -0.01, 0.44 and 0.45 per electron mass.
The conduction bottom lies at Y_2, and is 48% Xe p, 42% F p, 5% F s and 5% Xe f. Its inverse masses along x, y and z are 0.14, 0.57 and 0.10 per electron mass.
The relaxation and the bands in r²SCAN+rVV10 took 4004 s on 16 CPU cores (Intel(R) Xeon(R) Processor @ 2.80GHz).
In our DFT code, on that code's own k-mesh, r²SCAN without rVV10 gives a gap of 1.69 eV and the hybrid with 39.5% exact exchange 5.64 eV. That share is 1/ε∞, with ε∞ = 2.53 from r²SCAN's linear response for S2, since this one's own ε∞ wasn't calculated. Adding the shift gives 5.63 eV.
The bands nearest the valence top, in eV from it:
Γ: -0.32 -0.30 -0.23 -0.14 -0.08 -0.07 -0.03 -0.03 1.71 2.00 2.42 2.75 6.38 6.82 7.18 7.52
C: -0.29 -0.28 -0.18 -0.17 -0.05 -0.05 0.01 0.01 2.27 2.29 2.50 2.53 7.66 7.74 8.22 8.30
C_2: -0.29 -0.28 -0.18 -0.17 -0.05 -0.05 0.01 0.01 2.27 2.29 2.50 2.53 7.66 7.74 8.22 8.30
Y_2: -0.31 -0.30 -0.24 -0.14 -0.08 -0.07 -0.03 -0.03 1.70 2.01 2.44 2.73 6.66 6.76 6.99 7.27
M_2: -0.29 -0.28 -0.27 -0.22 -0.22 -0.20 -0.15 -0.14 1.90 1.96 2.40 2.41 7.11 7.14 7.28 7.36
D: -0.26 -0.26 -0.25 -0.23 -0.17 -0.17 -0.17 -0.17 2.38 2.39 2.51 2.55 7.72 7.89 8.13 8.19
D_2: -0.26 -0.26 -0.25 -0.23 -0.17 -0.17 -0.17 -0.17 2.38 2.39 2.51 2.55 7.72 7.89 8.13 8.19
A: -0.29 -0.28 -0.27 -0.22 -0.21 -0.20 -0.15 -0.14 1.92 1.99 2.38 2.39 7.04 7.23 7.28 7.47
L_2: -0.26 -0.26 -0.24 -0.24 -0.17 -0.17 -0.17 -0.17 2.38 2.39 2.51 2.55 7.72 7.90 8.15 8.17
V_2: -0.29 -0.28 -0.18 -0.18 -0.05 -0.05 0.01 0.01 2.27 2.29 2.51 2.52 7.66 7.73 8.25 8.26
0.5 of the way from Γ to C: -0.28 -0.27 -0.25 -0.22 -0.19 -0.18 -0.17 -0.15 2.02 2.11 2.38 2.73 7.32 7.88 7.98 8.24
0.5 of the way from C_2 to Y_2: -0.28 -0.27 -0.24 -0.22 -0.20 -0.19 -0.17 -0.14 1.99 2.11 2.40 2.72 7.46 7.75 7.78 8.29
0.5 of the way from Y_2 to Γ: -0.31 -0.30 -0.24 -0.14 -0.08 -0.07 -0.03 -0.03 1.71 2.01 2.43 2.74 6.48 6.80 7.15 7.32
0.5 of the way from Γ to M_2: -0.31 -0.30 -0.24 -0.17 -0.12 -0.12 -0.10 -0.08 1.74 2.13 2.26 2.65 6.71 6.93 7.24 7.42
0.5 of the way from M_2 to D: -0.29 -0.29 -0.22 -0.15 -0.08 -0.07 -0.04 -0.03 2.12 2.17 2.48 2.48 7.76 7.87 8.20 8.26
0.5 of the way from D_2 to A: -0.30 -0.28 -0.21 -0.15 -0.08 -0.07 -0.04 -0.03 2.15 2.19 2.48 2.48 7.82 7.92 8.13 8.27
0.5 of the way from A to Γ: -0.32 -0.31 -0.23 -0.17 -0.12 -0.12 -0.10 -0.08 1.75 2.12 2.27 2.64 6.64 6.94 7.23 7.55
0.5 of the way from L_2 to Γ: -0.29 -0.28 -0.21 -0.16 -0.14 -0.12 -0.10 -0.07 2.03 2.24 2.32 2.67 7.50 7.90 8.02 8.33
0.5 of the way from Γ to V_2: -0.28 -0.27 -0.25 -0.22 -0.19 -0.18 -0.17 -0.15 2.01 2.11 2.39 2.73 7.31 7.85 7.96 8.25
The density of states per eV and atom, smeared by 0.1 eV, against the energy in eV from the valence top. An orbital's share counts only what lies in the atoms' spheres. Energies with no states are left out. Columns: total, F p, Rb p, Rb d, Xe p, Xe d.
-8.0: 0.89 0.06 0.69 0.00 0.03 0.00
-7.8: 1.77 0.17 1.33 0.00 0.09 0.00
-7.6: 1.92 0.19 1.44 0.00 0.11 0.00
-7.4: 2.28 0.37 1.47 0.00 0.23 0.00
-7.2: 0.95 0.25 0.44 0.00 0.16 0.00
-7.0: 0.09 0.04 0.02 0.00 0.02 0.00
-6.4: 0.02 0.01 0.00 0.00 0.00 0.00
-6.2: 0.15 0.05 0.00 0.00 0.05 0.00
-6.0: 0.28 0.10 0.00 0.00 0.08 0.00
-5.8: 0.38 0.14 0.00 0.00 0.11 0.00
-5.6: 0.56 0.22 0.01 0.00 0.17 0.00
-5.4: 0.55 0.23 0.01 0.00 0.16 0.00
-5.2: 0.62 0.28 0.01 0.00 0.17 0.00
-5.0: 0.54 0.25 0.00 0.00 0.14 0.00
-4.8: 0.41 0.20 0.00 0.00 0.10 0.00
-4.6: 0.33 0.17 0.00 0.00 0.08 0.00
-4.4: 0.46 0.28 0.00 0.00 0.07 0.01
-4.2: 0.65 0.46 0.01 0.00 0.04 0.02
-4.0: 1.15 0.84 0.01 0.00 0.05 0.04
-3.8: 1.53 1.17 0.01 0.00 0.04 0.05
-3.6: 1.39 1.07 0.00 0.00 0.04 0.04
-3.4: 0.86 0.69 0.00 0.00 0.02 0.01
-3.2: 0.15 0.12 0.00 0.00 0.00 0.00
-3.0: 0.17 0.09 0.00 0.00 0.03 0.00
-2.8: 0.29 0.14 0.00 0.00 0.08 0.00
-2.6: 0.58 0.26 0.00 0.00 0.19 0.00
-2.4: 0.56 0.24 0.00 0.00 0.21 0.00
-2.2: 0.65 0.26 0.00 0.00 0.27 0.00
-2.0: 0.83 0.31 0.00 0.00 0.36 0.00
-1.8: 0.63 0.24 0.00 0.00 0.28 0.00
-1.6: 0.23 0.08 0.00 0.00 0.11 0.00
-1.4: 0.04 0.01 0.00 0.00 0.02 0.00
-0.8: 0.02 0.01 0.00 0.00 0.00 0.00
-0.6: 0.53 0.39 0.00 0.01 0.00 0.00
-0.4: 1.88 1.41 0.02 0.02 0.01 0.00
-0.2: 2.55 1.94 0.06 0.02 0.01 0.00
0.0: 0.97 0.74 0.04 0.00 0.00 0.00
0.2: 0.03 0.02 0.00 0.00 0.00 0.00
1.6: 0.02 0.01 0.00 0.00 0.01 0.00
1.8: 0.14 0.04 0.00 0.00 0.05 0.00
2.0: 0.20 0.06 0.00 0.00 0.08 0.00
2.2: 0.56 0.18 0.00 0.00 0.24 0.00
2.4: 0.55 0.18 0.00 0.00 0.24 0.00
2.6: 0.40 0.14 0.00 0.00 0.18 0.00
2.8: 0.12 0.04 0.00 0.00 0.05 0.00
6.4: 0.01 0.00 0.00 0.00 0.00 0.00
6.6: 0.02 0.00 0.00 0.00 0.00 0.00
6.8: 0.08 0.00 0.00 0.00 0.00 0.01
7.0: 0.11 0.00 0.00 0.00 0.00 0.01
7.2: 0.14 0.01 0.00 0.00 0.00 0.01
7.4: 0.17 0.01 0.00 0.00 0.00 0.02
7.6: 0.30 0.01 0.00 0.01 0.00 0.04
7.8: 0.48 0.03 0.01 0.03 0.01 0.04
8.0: 0.47 0.02 0.01 0.03 0.01 0.04
8.2: 0.54 0.03 0.00 0.04 0.01 0.05
8.4: 0.48 0.02 0.00 0.05 0.01 0.04
8.6: 0.46 0.02 0.01 0.06 0.01 0.04
8.8: 0.59 0.03 0.01 0.09 0.01 0.04
9.0: 0.65 0.04 0.01 0.11 0.01 0.04
9.2: 0.68 0.03 0.02 0.11 0.01 0.05
9.4: 0.47 0.03 0.01 0.06 0.01 0.04
9.6: 0.59 0.04 0.01 0.05 0.02 0.07
9.8: 0.68 0.05 0.01 0.05 0.02 0.09
10.0: 0.66 0.04 0.01 0.07 0.02 0.08
10.2: 0.65 0.04 0.01 0.06 0.01 0.09
10.4: 0.52 0.03 0.01 0.05 0.01 0.07
10.6: 0.65 0.03 0.01 0.09 0.02 0.07

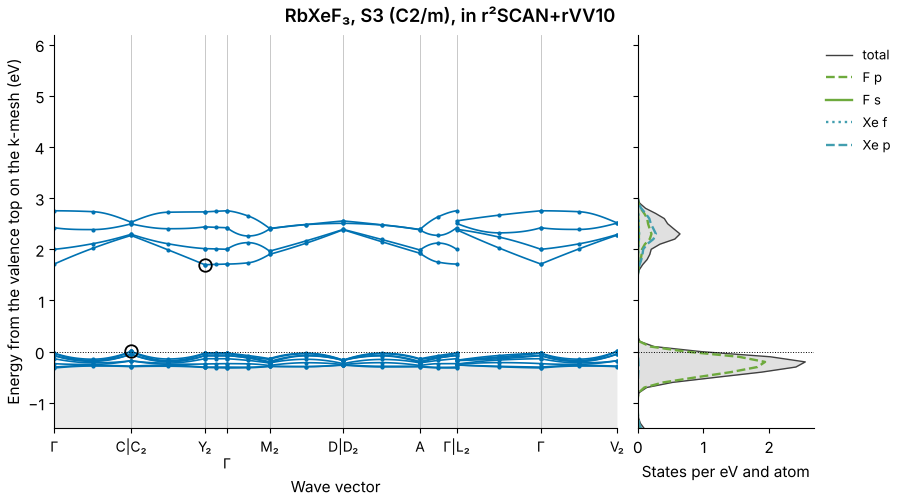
Bands and density of states of S3, in its cell of 20 atoms. The gap is 1.69 eV and indirect. The valence top lies at C with most weight on F p, and the conduction bottom at Y₂ with most on Xe p. Dots are calculated levels and lines join them in order of energy; only 16 bands round the valence top were kept, and any others lie in the grey areas. Rings mark the band edges.

S37, an ordered state, has 10 atoms in the cell that was calculated.
Relaxed:
P21; a 4.229, b 5.485, c 9.519, α 90.0, β 99.5, γ 90.0
Rb 2a 0.807 0.213 0.094
Xe 2a 0.690 0.201 0.652
F 2a 0.553 0.389 0.326
F 2a 0.246 0.217 0.914
F 2a 0.062 0.007 0.375
Rb has 6 F at 2.69–2.95 Å; Xe has 2 F at 2.02 Å.
By those neighbours, the Rb polyhedra share corners and edges with one another and form sheets; no two Xe share an anion. All the bonds between cations and anions together form sheets.
Volume 21.78 Å³/atom. Energy +19.4 meV/atom above DFT's lowest, where the learned potential had +9.4 above its own lowest of these.
On the final k-mesh, 6×4×3, the largest force is 0.010 eV/Å.
The gap is 2.37 eV, and direct to within 0.005 eV.
The valence top lies at Y_2, and is 93% F p and 6% Rb p. Its inverse masses along x, y and z are 0.02, 1.05 and 0.01 per electron mass.
The conduction bottom lies at Y_2, and is 51% Xe p, 40% F p, 4% Xe f and 4% F s. Its inverse masses along x, y and z are 0.43, 0.23 and 0.05 per electron mass.
The relaxation and the bands in r²SCAN+rVV10 took 542 s on 16 CPU cores (AMD EPYC).
In our DFT code, on that code's own k-mesh, r²SCAN without rVV10 gives a gap of 2.39 eV and the hybrid with 39.5% exact exchange 6.46 eV. That share is 1/ε∞, with ε∞ = 2.53 from r²SCAN's linear response for S2, since this one's own ε∞ wasn't calculated. Adding the shift gives 6.44 eV.

S45, an ordered state of polymorph S37, has 20 atoms in the cell that was calculated.
Relaxed:
P21; a 4.273, b 5.478, c 18.987, α 90.0, β 95.1, γ 90.0
Rb 2a 0.864 0.733 0.298
Rb 2a 0.306 0.232 0.206
Xe 2a 0.335 0.243 0.424
Xe 2a 0.771 0.735 0.080
F 2a 0.835 0.230 0.294
F 2a 0.329 0.732 0.210
F 2a 0.082 0.938 0.437
F 2a 0.506 0.040 0.079
F 2a 0.036 0.431 0.076
F 2a 0.584 0.553 0.414
Rb has 6 F at 2.68–2.95 Å; Xe has 2 F at 2.02 Å.
By those neighbours, the Rb polyhedra share corners and edges with one another and form sheets; no two Xe share an anion. All the bonds between cations and anions together form sheets.
Volume 22.13 Å³/atom. Energy +20.9 meV/atom above DFT's lowest, where the learned potential had +9.9 above its own lowest of these.
On the final k-mesh, 6×4×2, the largest force is 0.011 eV/Å.
The gap is 2.35 eV, and the smallest direct one 2.36 eV.
The valence top lies at Γ, and is 90% F p and 9% Rb p, 2-fold degenerate or nearly so. Its inverse masses along x, y and z, as a mean over those bands, are 0.02, 1.00 and 0.00 per electron mass.
The conduction bottom lies at A, and is 51% Xe p, 40% F p, 4% Xe f and 4% F s. Its inverse masses along x, y and z are 0.41, 0.23 and 0.00 per electron mass.
The relaxation and the bands in r²SCAN+rVV10 took 1630 s on 16 CPU cores (AMD EPYC).
In our DFT code, on that code's own k-mesh, r²SCAN without rVV10 gives a gap of 2.34 eV and the hybrid with 39.5% exact exchange 6.39 eV. That share is 1/ε∞, with ε∞ = 2.53 from r²SCAN's linear response for S2, since this one's own ε∞ wasn't calculated. Adding the shift gives 6.39 eV.

S49, an ordered state, has 10 atoms in the cell that was calculated.
Relaxed:
P21; a 4.306, b 5.476, c 9.491, α 90.0, β 90.7, γ 90.0
Rb 2a 0.746 0.000 0.910
Xe 2a 0.756 0.000 0.342
F 2a 0.749 0.499 0.916
F 2a 0.021 0.304 0.345
F 2a 0.510 0.197 0.652
Rb has 6 F at 2.71–2.85 Å; Xe has 2 F at 2.02 Å.
By those neighbours, the Rb polyhedra share corners and edges with one another and form sheets; no two Xe share an anion. All the bonds between cations and anions together form sheets.
Volume 22.38 Å³/atom. Energy +22.1 meV/atom above DFT's lowest, where the learned potential had +10.2 above its own lowest of these.
On the final k-mesh, 6×4×3, the largest force is 0.014 eV/Å.
The gap is 2.37 eV, and the smallest direct one 2.57 eV.
The valence top lies at Γ, and is 90% F p and 10% Rb p. Its inverse masses along x, y and z are 0.04, 1.03 and 0.01 per electron mass.
The conduction bottom lies at Z, and is 55% Xe p, 36% F p, 4% F s and 4% Xe f, 2-fold degenerate or nearly so. Its inverse masses along x, y and z, as a mean over those bands, are 0.19, 1.09 and 0.12 per electron mass.
The relaxation and the bands in r²SCAN+rVV10 took 781 s on 16 CPU cores (AMD EPYC).
In our DFT code, on that code's own k-mesh, r²SCAN without rVV10 gives a gap of 2.38 eV and the hybrid with 39.5% exact exchange 6.43 eV. That share is 1/ε∞, with ε∞ = 2.53 from r²SCAN's linear response for S2, since this one's own ε∞ wasn't calculated. Adding the shift gives 6.42 eV.

S5, an ordered state, has 20 atoms in the cell that was calculated.
Its relaxation, from the learned potential's structure, with the volume in Å³/atom, the pressure in GPa, the largest force in eV/Å and the energy in meV/atom above the last step's:
21.618 +0.71 0.389 +2.40
21.187 +1.06 0.402 +2.44
21.481 +0.24 0.156 +0.68
21.245 -0.04 0.152 +0.82
21.297 -0.04 0.093 +0.36
21.348 -0.13 0.097 +0.31
21.386 +0.01 0.024 +0.02
21.358 +0.01 0.016 0.00
Relaxed:
P21/c; a 13.363, b 3.939, c 8.115, α 90.0, β 90.5, γ 90.0
Rb 4e 0.399 0.736 0.624
Xe 4e 0.137 0.010 0.372
F 4e 0.395 0.249 0.372
F 4e 0.209 0.023 0.591
F 4e 0.060 0.509 0.656
Rb has 6 F at 2.75–2.87 Å; Xe has 2 F at 2.01–2.02 Å.
By those neighbours, the Rb polyhedra share corners and edges with one another and form sheets; no two Xe share an anion. All the bonds between cations and anions together form sheets.

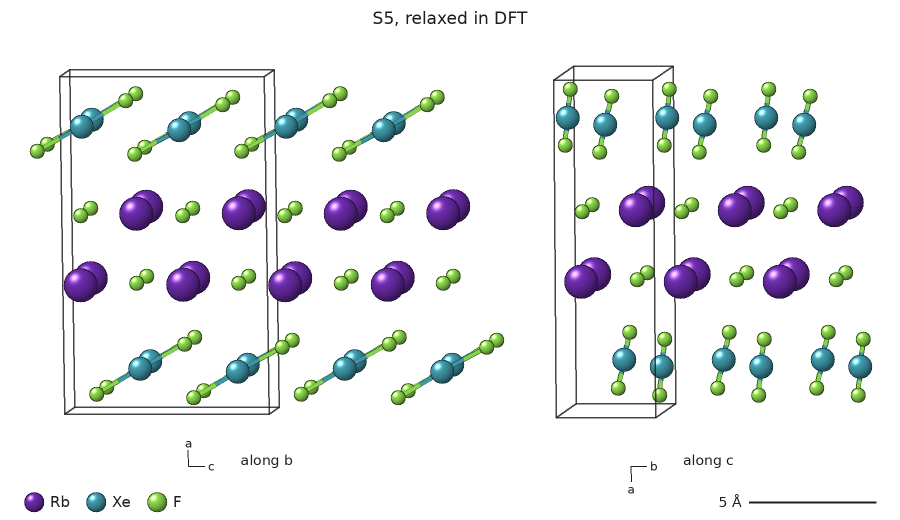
S5, relaxed in DFT, seen along b (left) and along c (right), with its conventional cell outlined. The bonds of Rb are left out.

Volume 21.36 Å³/atom. Energy +8.5 meV/atom above DFT's lowest, where the learned potential had +1.5 above its own lowest of these.
On the final k-mesh, 6×3×2, the largest force is 0.015 eV/Å.
The gap is 1.70 eV, and the smallest direct one 1.74 eV.
The valence top lies at Z, and is 91% F p and 8% Rb p, 2-fold degenerate or nearly so. Its inverse masses along x, y and z, as a mean over those bands, are 0.46, 0.48 and 0.00 per electron mass.
The conduction bottom lies at Y_2, and is 48% Xe p, 41% F p, 5% F s and 5% Xe f. Its inverse masses along x, y and z are 0.56, 0.12 and 0.14 per electron mass.
The relaxation and the bands in r²SCAN+rVV10 took 2555 s on 16 CPU cores (Intel(R) Xeon(R) Processor).
In our DFT code, on that code's own k-mesh, r²SCAN without rVV10 gives a gap of 1.71 eV and the hybrid with 39.5% exact exchange 5.67 eV. That share is 1/ε∞, with ε∞ = 2.53 from r²SCAN's linear response for S2, since this one's own ε∞ wasn't calculated. Adding the shift gives 5.66 eV.
The bands nearest the valence top, in eV from it:
Γ: -0.29 -0.28 -0.27 -0.18 -0.09 -0.08 -0.05 -0.04 1.72 2.00 2.44 2.76 6.37 6.81 7.29 7.44
Z: -0.27 -0.27 -0.21 -0.21 -0.05 -0.05 0.00 0.00 2.28 2.28 2.53 2.53 7.83 7.83 8.06 8.06
D: -0.24 -0.24 -0.22 -0.22 -0.22 -0.22 -0.21 -0.21 2.40 2.40 2.54 2.54 7.85 7.85 8.09 8.09
B: -0.27 -0.27 -0.25 -0.25 -0.21 -0.21 -0.20 -0.20 1.97 1.97 2.39 2.39 7.12 7.13 7.42 7.42
A: -0.27 -0.27 -0.25 -0.25 -0.21 -0.21 -0.20 -0.20 1.95 1.95 2.41 2.41 7.17 7.17 7.28 7.29
E: -0.24 -0.23 -0.22 -0.22 -0.22 -0.22 -0.21 -0.21 2.39 2.39 2.54 2.54 7.96 7.96 7.96 7.96
C_2: -0.27 -0.27 -0.22 -0.21 -0.05 -0.05 0.00 0.00 2.29 2.29 2.52 2.52 7.83 7.84 8.01 8.02
Y_2: -0.29 -0.28 -0.26 -0.18 -0.09 -0.08 -0.05 -0.04 1.71 2.02 2.46 2.74 6.64 6.81 6.95 7.27
0.5 of the way from Γ to Z: -0.27 -0.27 -0.23 -0.22 -0.22 -0.21 -0.20 -0.20 2.02 2.11 2.40 2.75 7.26 7.85 8.13 8.27
0.5 of the way from Z to D: -0.26 -0.26 -0.22 -0.22 -0.12 -0.12 -0.06 -0.06 2.34 2.34 2.54 2.54 7.84 7.84 8.08 8.08
0.5 of the way from D to B: -0.27 -0.27 -0.22 -0.22 -0.09 -0.09 -0.04 -0.04 2.17 2.17 2.48 2.48 7.82 7.82 8.16 8.16
0.5 of the way from B to Γ: -0.30 -0.29 -0.24 -0.21 -0.15 -0.14 -0.11 -0.09 1.76 2.13 2.29 2.65 6.63 6.92 7.34 7.47
0.5 of the way from Γ to A: -0.30 -0.28 -0.25 -0.21 -0.15 -0.14 -0.11 -0.09 1.75 2.14 2.27 2.66 6.70 6.93 7.31 7.36
0.5 of the way from A to E: -0.27 -0.27 -0.22 -0.22 -0.09 -0.09 -0.04 -0.04 2.16 2.16 2.49 2.49 7.78 7.78 8.24 8.25
0.5 of the way from E to Z: -0.26 -0.26 -0.23 -0.22 -0.12 -0.12 -0.06 -0.06 2.33 2.34 2.54 2.54 7.86 7.87 8.02 8.02
0.5 of the way from Z to C_2: -0.27 -0.27 -0.21 -0.21 -0.05 -0.05 0.00 0.00 2.29 2.29 2.53 2.53 7.83 7.83 8.03 8.04
0.5 of the way from C_2 to Y_2: -0.27 -0.27 -0.23 -0.23 -0.22 -0.21 -0.20 -0.20 2.01 2.12 2.42 2.73 7.45 7.77 7.83 8.24
0.5 of the way from Y_2 to Γ: -0.29 -0.28 -0.26 -0.18 -0.09 -0.08 -0.05 -0.04 1.71 2.01 2.45 2.75 6.46 6.81 7.21 7.28
The density of states per eV and atom, smeared by 0.1 eV, against the energy in eV from the valence top. An orbital's share counts only what lies in the atoms' spheres. Energies with no states are left out. Columns: total, F p, Rb p, Rb d, Xe p, Xe d.
-8.0: 0.83 0.05 0.66 0.00 0.02 0.00
-7.8: 1.69 0.16 1.26 0.00 0.09 0.00
-7.6: 2.08 0.22 1.55 0.00 0.13 0.00
-7.4: 2.31 0.36 1.51 0.00 0.23 0.00
-7.2: 0.91 0.25 0.41 0.00 0.16 0.00
-7.0: 0.10 0.04 0.02 0.00 0.02 0.00
-6.4: 0.01 0.01 0.00 0.00 0.00 0.00
-6.2: 0.15 0.05 0.00 0.00 0.04 0.00
-6.0: 0.28 0.10 0.00 0.00 0.08 0.00
-5.8: 0.38 0.14 0.00 0.00 0.11 0.00
-5.6: 0.56 0.22 0.01 0.00 0.17 0.00
-5.4: 0.54 0.22 0.01 0.00 0.16 0.00
-5.2: 0.63 0.28 0.01 0.00 0.17 0.00
-5.0: 0.52 0.24 0.00 0.00 0.14 0.00
-4.8: 0.42 0.20 0.00 0.00 0.11 0.00
-4.6: 0.32 0.16 0.00 0.00 0.08 0.00
-4.4: 0.47 0.28 0.00 0.00 0.07 0.01
-4.2: 0.62 0.43 0.01 0.00 0.04 0.02
-4.0: 1.14 0.82 0.01 0.00 0.05 0.04
-3.8: 1.56 1.18 0.01 0.00 0.04 0.05
-3.6: 1.41 1.09 0.00 0.00 0.04 0.04
-3.4: 0.85 0.69 0.00 0.00 0.01 0.01
-3.2: 0.17 0.14 0.00 0.00 0.00 0.00
-3.0: 0.16 0.09 0.00 0.00 0.03 0.00
-2.8: 0.28 0.14 0.00 0.00 0.08 0.00
-2.6: 0.58 0.26 0.00 0.00 0.19 0.00
-2.4: 0.57 0.24 0.00 0.00 0.21 0.00
-2.2: 0.65 0.25 0.00 0.00 0.26 0.00
-2.0: 0.83 0.31 0.00 0.00 0.36 0.00
-1.8: 0.64 0.24 0.00 0.00 0.28 0.00
-1.6: 0.25 0.09 0.00 0.00 0.12 0.00
-1.4: 0.04 0.01 0.00 0.00 0.02 0.00
-0.8: 0.02 0.01 0.00 0.00 0.00 0.00
-0.6: 0.50 0.37 0.00 0.01 0.00 0.00
-0.4: 1.82 1.37 0.02 0.02 0.01 0.00
-0.2: 2.77 2.10 0.07 0.02 0.01 0.00
0.0: 0.86 0.66 0.04 0.00 0.00 0.00
0.2: 0.03 0.02 0.00 0.00 0.00 0.00
1.6: 0.02 0.01 0.00 0.00 0.01 0.00
1.8: 0.14 0.04 0.00 0.00 0.05 0.00
2.0: 0.20 0.06 0.00 0.00 0.08 0.00
2.2: 0.55 0.18 0.00 0.00 0.23 0.00
2.4: 0.55 0.18 0.00 0.00 0.24 0.00
2.6: 0.41 0.15 0.00 0.00 0.18 0.00
2.8: 0.13 0.05 0.00 0.00 0.06 0.00
6.4: 0.01 0.00 0.00 0.00 0.00 0.00
6.6: 0.02 0.00 0.00 0.00 0.00 0.00
6.8: 0.08 0.00 0.00 0.00 0.00 0.01
7.0: 0.11 0.00 0.00 0.00 0.00 0.01
7.2: 0.14 0.01 0.00 0.00 0.00 0.01
7.4: 0.20 0.01 0.00 0.00 0.00 0.02
7.6: 0.23 0.01 0.00 0.01 0.00 0.03
7.8: 0.43 0.02 0.00 0.02 0.01 0.04
8.0: 0.70 0.04 0.01 0.05 0.01 0.06
8.2: 0.56 0.03 0.01 0.04 0.01 0.05
8.4: 0.41 0.02 0.00 0.05 0.01 0.04
8.6: 0.53 0.03 0.01 0.07 0.01 0.04
8.8: 0.52 0.03 0.01 0.09 0.01 0.03
9.0: 0.69 0.04 0.02 0.11 0.01 0.05
9.2: 0.59 0.03 0.02 0.10 0.01 0.04
9.4: 0.45 0.02 0.01 0.06 0.01 0.04
9.6: 0.64 0.04 0.01 0.06 0.02 0.07
9.8: 0.66 0.05 0.01 0.06 0.02 0.08
10.0: 0.62 0.04 0.01 0.06 0.01 0.08
10.2: 0.70 0.05 0.01 0.05 0.02 0.10
10.4: 0.61 0.03 0.01 0.07 0.02 0.07

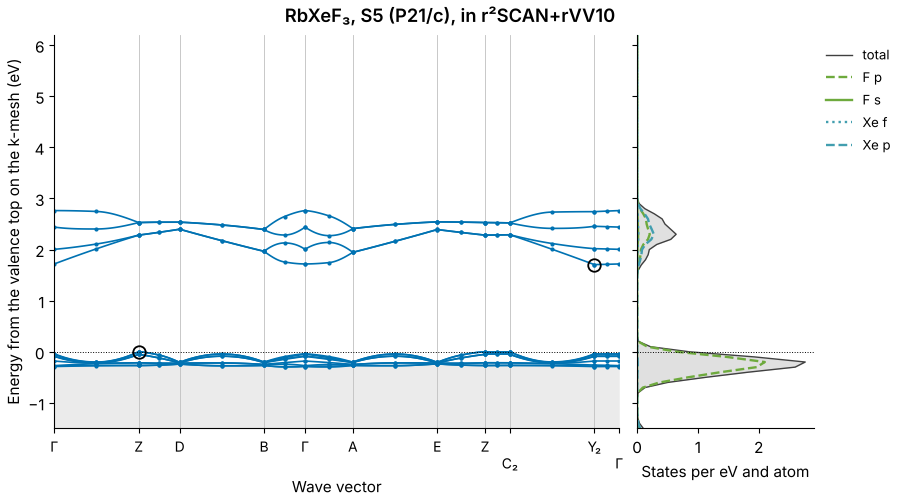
Bands and density of states of S5, in its cell of 20 atoms. The gap is 1.70 eV and indirect. The valence top lies at Z with most weight on F p, and the conduction bottom at Y₂ with most on Xe p. Dots are calculated levels and lines join them in order of energy; only 16 bands round the valence top were kept, and any others lie in the grey areas. Rings mark the band edges.

S52, an ordered state, has 30 atoms in the cell that was calculated.
Relaxed:
P1; a 4.316, b 10.932, c 14.502, α 79.0, β 89.2, γ 88.9
Rb 0.269 0.726 0.355
Rb 0.781 0.117 0.800
Rb 0.265 0.066 0.026
Rb 0.779 0.440 0.464
Rb 0.267 0.402 0.691
Rb 0.777 0.777 0.129
Xe 0.301 0.784 0.874
Xe 0.747 0.737 0.601
Xe 0.263 0.105 0.555
Xe 0.782 0.058 0.281
Xe 0.277 0.439 0.215
Xe 0.762 0.403 0.941
F 0.271 0.557 0.519
F 0.774 0.286 0.635
F 0.019 0.878 0.774
F 0.455 0.647 0.700
F 0.037 0.835 0.505
F 0.555 0.011 0.652
F 0.062 0.163 0.186
F 0.776 0.610 0.297
F 0.971 0.191 0.455
F 0.502 0.960 0.380
F 0.540 0.292 0.048
F 0.494 0.328 0.323
F 0.773 0.953 0.967
F 0.271 0.890 0.188
F 0.059 0.545 0.104
F 0.273 0.233 0.857
F 0.984 0.517 0.836
F 0.583 0.682 0.971
Rb has 6 F at 2.70–2.89 Å; Xe has 2 F at 2.02 Å.
By those neighbours, the Rb polyhedra share corners and edges with one another and form sheets; no two Xe share an anion. All the bonds between cations and anions together form sheets.
Volume 22.39 Å³/atom. Energy +21.9 meV/atom above DFT's lowest, where the learned potential had +10.2 above its own lowest of these.
On the final k-mesh, 5×2×2, the largest force is 0.024 eV/Å.
The gap is 2.32 eV, and the smallest direct one 2.33 eV.
The valence top lies at Γ, and is 90% F p and 10% Rb p. Its inverse masses along x, y and z are 0.04, 0.26 and 0.77 per electron mass.
The conduction bottom lies at k = (0.200, 0.500, 0.500) in the calculated cell's axes, and is 53% Xe p, 37% F p, 4% F s and 4% Xe f. Its inverse masses along x, y and z are 0.53, 0.16 and 0.20 per electron mass.
The relaxation and the bands in r²SCAN+rVV10 took 3456 s on 60 CPU cores (Intel(R) Xeon(R) Processor).
In our DFT code, on that code's own k-mesh, r²SCAN without rVV10 gives a gap of 2.34 eV and the hybrid with 39.5% exact exchange 6.38 eV. That share is 1/ε∞, with ε∞ = 2.53 from r²SCAN's linear response for S2, since this one's own ε∞ wasn't calculated. Adding the shift gives 6.37 eV.

S6, an ordered state, has 60 atoms in the cell that was calculated.
Its relaxation, from the learned potential's structure, with the volume in Å³/atom, the pressure in GPa, the largest force in eV/Å and the energy in meV/atom above the last step's:
21.638 +0.75 0.412 +2.07
21.241 +1.14 0.423 +2.45
21.614 +0.42 0.271 +0.94
21.415 -0.12 0.962 +2.65
21.471 -0.17 0.788 +1.97
21.525 -0.14 0.310 +0.60
21.485 -0.24 0.628 +1.20
21.540 +0.05 0.372 +0.65
21.545 +0.16 0.452 +0.74
21.534 0.00 0.217 +0.16
21.517 +0.03 0.111 +0.29
21.531 +0.03 0.055 +0.03
21.545 0.00 0.067 +0.10
21.548 +0.06 0.018 0.00
Relaxed:
P1; a 3.951, b 8.087, c 40.658, α 84.3, β 89.9, γ 90.0
Rb 0.166 0.363 0.706
Rb 0.152 0.006 0.963
Rb 0.149 0.498 0.969
Rb 0.164 0.859 0.700
Rb 0.137 0.494 0.375
Rb 0.663 0.642 0.633
Rb 0.667 0.144 0.639
Rb 0.135 0.992 0.369
Rb 0.649 0.215 0.036
Rb 0.633 0.774 0.302
Rb 0.637 0.277 0.308
Rb 0.649 0.723 0.030
Xe 0.672 0.080 0.787
Xe 0.667 0.291 0.882
Xe 0.169 0.795 0.878
Xe 0.173 0.575 0.792
Xe 0.645 0.211 0.457
Xe 0.148 0.925 0.551
Xe 0.646 0.426 0.548
Xe 0.147 0.710 0.461
Xe 0.644 0.914 0.122
Xe 0.118 0.058 0.221
Xe 0.615 0.559 0.217
Xe 0.145 0.414 0.118
F 0.665 0.104 0.707
F 0.650 0.256 0.967
F 0.650 0.751 0.962
F 0.665 0.613 0.702
F 0.672 0.310 0.763
F 0.662 0.063 0.907
F 0.168 0.562 0.901
F 0.176 0.806 0.768
F 0.169 0.026 0.855
F 0.171 0.345 0.815
F 0.671 0.514 0.854
F 0.672 0.857 0.815
F 0.636 0.237 0.376
F 0.166 0.900 0.633
F 0.166 0.391 0.637
F 0.636 0.745 0.371
F 0.643 0.441 0.433
F 0.148 0.695 0.575
F 0.644 0.196 0.572
F 0.148 0.940 0.437
F 0.647 0.655 0.524
F 0.147 0.481 0.485
F 0.148 0.150 0.524
F 0.648 0.987 0.484
F 0.149 0.969 0.032
F 0.136 0.033 0.302
F 0.136 0.523 0.306
F 0.149 0.472 0.036
F 0.644 0.116 0.147
F 0.120 0.827 0.245
F 0.614 0.327 0.240
F 0.142 0.607 0.146
F 0.616 0.793 0.195
F 0.148 0.211 0.093
F 0.115 0.283 0.194
F 0.647 0.709 0.098
Rb has 6 or 7 F at 2.73–3.10 Å; Xe has 2 F at 2.01–2.03 Å.
By those neighbours, the Rb polyhedra share corners, edges and faces with one another and form sheets; no two Xe share an anion. All the bonds between cations and anions together form sheets.

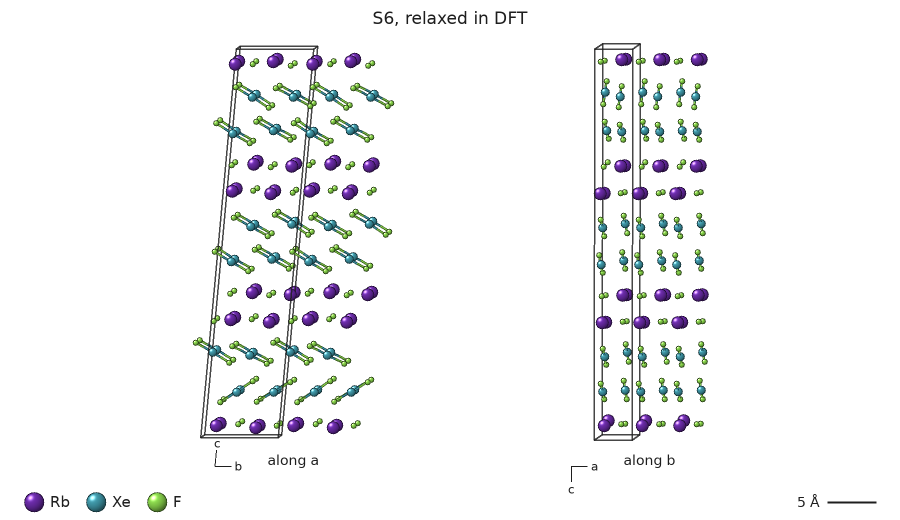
S6, relaxed in DFT, seen along a (left) and along b (right), with its conventional cell outlined. The bonds of Rb are left out.

Volume 21.55 Å³/atom. Energy +10.1 meV/atom above DFT's lowest, where the learned potential had +2.6 above its own lowest of these.
On the final k-mesh, 6×3×1, the largest force is 0.015 eV/Å.
The gap is 1.68 eV, and the smallest direct one 1.71 eV.
The valence top lies at k = (0.500, 0.000, 0.000) in the calculated cell's axes, and is 92% F p and 8% Rb p, 2-fold degenerate or nearly so. Its inverse masses along x, y and z, as a mean over those bands, are 0.46, 0.45 and 0.00 per electron mass.
The conduction bottom lies at k = (0.000, 0.000, 0.000) in the calculated cell's axes, and is 48% Xe p, 42% F p, 5% Xe f and 5% F s. Its inverse masses along x, y and z are 0.57, 0.07 and 0.00 per electron mass.
The relaxation and the bands in r²SCAN+rVV10 took 25177 s on 60 CPU cores (Intel(R) Xeon(R) Processor).
In our DFT code, on that code's own k-mesh, r²SCAN without rVV10 gives a gap of 1.69 eV and the hybrid with 39.5% exact exchange 5.63 eV. That share is 1/ε∞, with ε∞ = 2.53 from r²SCAN's linear response for S2, since this one's own ε∞ wasn't calculated. Adding the shift gives 5.63 eV.
The density of states per eV and atom, smeared by 0.1 eV, against the energy in eV from the valence top. An orbital's share counts only what lies in the atoms' spheres. Energies with no states are left out. Columns: total, F p, Rb p, Rb d, Xe p, Xe d.
-8.0: 0.96 0.08 0.72 0.00 0.04 0.00
-7.8: 1.84 0.19 1.34 0.00 0.11 0.00
-7.6: 1.95 0.19 1.47 0.00 0.11 0.00
-7.4: 2.24 0.34 1.48 0.00 0.21 0.00
-7.2: 0.85 0.25 0.35 0.00 0.16 0.00
-7.0: 0.05 0.02 0.01 0.00 0.01 0.00
-6.4: 0.02 0.01 0.00 0.00 0.01 0.00
-6.2: 0.14 0.05 0.00 0.00 0.04 0.00
-6.0: 0.29 0.11 0.00 0.00 0.09 0.00
-5.8: 0.47 0.18 0.01 0.00 0.14 0.00
-5.6: 0.54 0.21 0.01 0.00 0.16 0.00
-5.4: 0.56 0.24 0.01 0.00 0.16 0.00
-5.2: 0.58 0.26 0.00 0.00 0.15 0.00
-5.0: 0.55 0.26 0.00 0.00 0.14 0.00
-4.8: 0.38 0.18 0.00 0.00 0.10 0.00
-4.6: 0.37 0.19 0.00 0.00 0.08 0.00
-4.4: 0.45 0.28 0.00 0.00 0.05 0.01
-4.2: 0.77 0.54 0.01 0.00 0.04 0.02
-4.0: 1.17 0.86 0.01 0.00 0.05 0.04
-3.8: 1.59 1.21 0.01 0.00 0.04 0.05
-3.6: 1.34 1.05 0.00 0.00 0.03 0.04
-3.4: 0.72 0.58 0.00 0.00 0.01 0.01
-3.2: 0.08 0.06 0.00 0.00 0.00 0.00
-3.0: 0.16 0.09 0.00 0.00 0.04 0.00
-2.8: 0.38 0.18 0.00 0.00 0.11 0.00
-2.6: 0.60 0.27 0.00 0.00 0.20 0.00
-2.4: 0.53 0.22 0.00 0.00 0.20 0.00
-2.2: 0.67 0.26 0.00 0.00 0.27 0.00
-2.0: 0.83 0.32 0.00 0.00 0.36 0.00
-1.8: 0.61 0.23 0.00 0.00 0.27 0.00
-1.6: 0.17 0.06 0.00 0.00 0.08 0.00
-1.4: 0.02 0.01 0.00 0.00 0.01 0.00
-0.8: 0.03 0.02 0.00 0.00 0.00 0.00
-0.6: 0.58 0.43 0.00 0.01 0.00 0.00
-0.4: 1.89 1.42 0.02 0.02 0.01 0.00
-0.2: 2.67 2.03 0.07 0.02 0.01 0.00
0.0: 0.80 0.61 0.03 0.00 0.00 0.00
0.2: 0.02 0.02 0.00 0.00 0.00 0.00
1.6: 0.03 0.01 0.00 0.00 0.01 0.00
1.8: 0.17 0.05 0.00 0.00 0.06 0.00
2.0: 0.26 0.08 0.00 0.00 0.11 0.00
2.2: 0.60 0.19 0.00 0.00 0.25 0.00
2.4: 0.50 0.17 0.00 0.00 0.22 0.00
2.6: 0.37 0.13 0.00 0.00 0.16 0.00
2.8: 0.07 0.03 0.00 0.00 0.03 0.00
6.2: 0.01 0.00 0.00 0.00 0.00 0.00
6.4: 0.02 0.00 0.00 0.00 0.00 0.00
6.6: 0.04 0.00 0.00 0.00 0.00 0.00
6.8: 0.10 0.00 0.00 0.00 0.00 0.01
7.0: 0.11 0.00 0.00 0.00 0.00 0.01
7.2: 0.17 0.01 0.00 0.00 0.00 0.01
7.4: 0.24 0.01 0.00 0.00 0.00 0.02
7.6: 0.30 0.01 0.00 0.01 0.01 0.03
7.8: 0.47 0.03 0.00 0.03 0.01 0.04
8.0: 0.60 0.03 0.01 0.04 0.01 0.05
8.2: 0.54 0.03 0.00 0.05 0.01 0.05
8.4: 0.48 0.02 0.00 0.05 0.01 0.04
8.6: 0.46 0.02 0.01 0.06 0.01 0.03
8.8: 0.56 0.03 0.01 0.09 0.01 0.03
9.0: 0.58 0.03 0.01 0.09 0.01 0.04
9.2: 0.68 0.04 0.02 0.11 0.01 0.04
9.4: 0.53 0.03 0.01 0.06 0.01 0.05
9.6: 0.66 0.04 0.01 0.06 0.02 0.08
9.8: 0.68 0.05 0.01 0.06 0.02 0.09
10.0: 0.62 0.04 0.01 0.06 0.01 0.08
10.2: 0.63 0.04 0.01 0.06 0.02 0.09

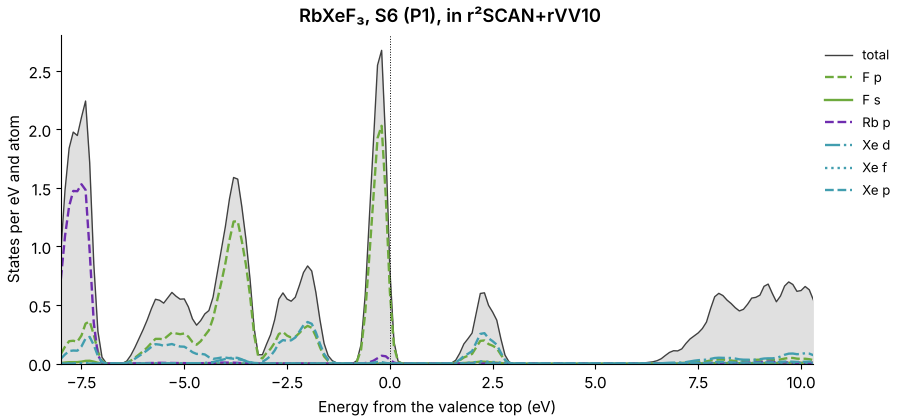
Density of states of S6, smeared by 0.1 eV. The gap on the k-mesh is 1.68 eV. The valence top has most weight on F p, and the conduction bottom on Xe p. No bands along a path were calculated for this cell of 60 atoms.

S7, an ordered state, has 60 atoms in the cell that was calculated.
Its relaxation, from the learned potential's structure, with the volume in Å³/atom, the pressure in GPa, the largest force in eV/Å and the energy in meV/atom above the last step's:
21.732 +0.73 0.420 +2.21
21.354 +1.10 0.434 +2.52
21.712 +0.33 0.237 +0.90
21.504 -0.07 0.720 +1.84
21.555 -0.08 0.754 +1.77
21.605 -0.10 0.251 +0.40
21.513 -0.18 0.641 +1.24
21.577 +0.02 0.246 +0.32
21.594 +0.07 0.268 +0.32
21.609 -0.04 0.044 +0.07
21.586 +0.01 0.153 +0.15
21.601 -0.07 0.030 0.00
Relaxed:
P1; a 3.941, b 8.080, c 40.878, α 85.1, β 87.9, γ 89.9
Rb 0.178 0.632 0.295
Rb 0.250 0.974 0.039
Rb 0.251 0.480 0.033
Rb 0.180 0.136 0.301
Rb 0.076 0.519 0.624
Rb 0.656 0.357 0.368
Rb 0.654 0.855 0.362
Rb 0.072 0.021 0.630
Rb 0.783 0.758 0.967
Rb 0.547 0.242 0.696
Rb 0.553 0.740 0.691
Rb 0.774 0.253 0.972
Xe 0.690 0.912 0.214
Xe 0.721 0.695 0.120
Xe 0.220 0.190 0.123
Xe 0.189 0.416 0.210
Xe 0.613 0.798 0.542
Xe 0.142 0.078 0.449
Xe 0.644 0.578 0.452
Xe 0.115 0.298 0.539
Xe 0.598 0.095 0.876
Xe 0.996 0.967 0.778
Xe 0.498 0.465 0.781
Xe 0.241 0.571 0.877
F 0.681 0.891 0.294
F 0.750 0.723 0.035
F 0.749 0.227 0.039
F 0.679 0.382 0.300
F 0.685 0.683 0.239
F 0.730 0.921 0.095
F 0.229 0.421 0.101
F 0.180 0.188 0.233
F 0.211 0.962 0.147
F 0.197 0.644 0.186
F 0.712 0.473 0.147
F 0.696 0.133 0.187
F 0.575 0.777 0.624
F 0.153 0.099 0.368
F 0.155 0.608 0.364
F 0.573 0.268 0.628
F 0.604 0.569 0.567
F 0.146 0.307 0.425
F 0.653 0.807 0.429
F 0.106 0.069 0.563
F 0.636 0.350 0.476
F 0.120 0.526 0.515
F 0.139 0.856 0.476
F 0.622 0.020 0.516
F 0.280 0.005 0.970
F 0.049 0.984 0.697
F 0.051 0.493 0.692
F 0.272 0.503 0.966
F 0.830 0.250 0.905
F 0.015 0.194 0.753
F 0.498 0.695 0.758
F 0.012 0.421 0.847
F 0.495 0.236 0.804
F 0.478 0.726 0.904
F 0.973 0.746 0.805
F 0.367 0.942 0.848
Rb has 6 or 7 F at 2.73–3.08 Å; Xe has 2 F at 2.01–2.02 Å.
By those neighbours, the Rb polyhedra share corners, edges and faces with one another and form sheets; no two Xe share an anion. All the bonds between cations and anions together form sheets.

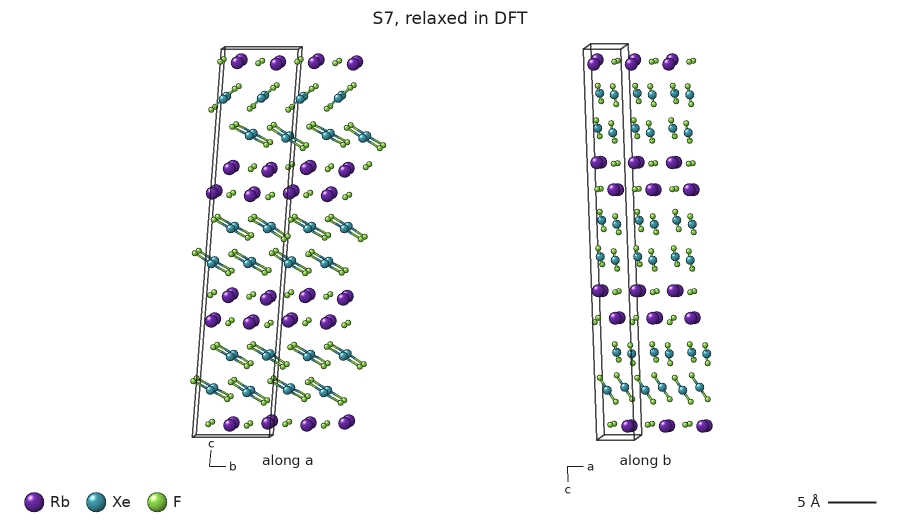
S7, relaxed in DFT, seen along a (left) and along b (right), with its conventional cell outlined. The bonds of Rb are left out.

Volume 21.60 Å³/atom. Energy +11.6 meV/atom above DFT's lowest, where the learned potential had +3.9 above its own lowest of these.
On the final k-mesh, 6×3×1, the largest force is 0.028 eV/Å.
The gap is 1.61 eV, and the smallest direct one 1.65 eV.
The valence top lies at k = (0.500, 0.000, 0.000) in the calculated cell's axes, and is 91% F p and 8% Rb p, 2-fold degenerate or nearly so. Its inverse masses along x, y and z, as a mean over those bands, are 0.45, 0.47 and 0.00 per electron mass.
The conduction bottom lies at k = (0.000, 0.000, 0.000) in the calculated cell's axes, and is 48% Xe p, 42% F p, 5% Xe f and 5% F s. Its inverse masses along x, y and z are 0.56, 0.09 and 0.00 per electron mass.
The relaxation and the bands in r²SCAN+rVV10 took 23735 s on 60 CPU cores (Intel(R) Xeon(R) Processor).
In our DFT code, on that code's own k-mesh, r²SCAN without rVV10 gives a gap of 1.62 eV and the hybrid with 39.5% exact exchange 5.56 eV. That share is 1/ε∞, with ε∞ = 2.53 from r²SCAN's linear response for S2, since this one's own ε∞ wasn't calculated. Adding the shift gives 5.55 eV.
The density of states per eV and atom, smeared by 0.1 eV, against the energy in eV from the valence top. An orbital's share counts only what lies in the atoms' spheres. Energies with no states are left out. Columns: total, F p, Rb p, Rb d, Xe p, Xe d.
-8.0: 1.24 0.16 0.85 0.00 0.09 0.00
-7.8: 1.83 0.20 1.32 0.00 0.12 0.00
-7.6: 1.98 0.20 1.47 0.00 0.12 0.00
-7.4: 2.14 0.33 1.41 0.00 0.21 0.00
-7.2: 0.55 0.15 0.25 0.00 0.10 0.00
-7.0: 0.02 0.01 0.00 0.00 0.01 0.00
-6.4: 0.07 0.02 0.00 0.00 0.02 0.00
-6.2: 0.23 0.08 0.00 0.00 0.07 0.00
-6.0: 0.38 0.14 0.00 0.00 0.12 0.00
-5.8: 0.50 0.19 0.01 0.00 0.15 0.00
-5.6: 0.51 0.20 0.01 0.00 0.15 0.00
-5.4: 0.57 0.24 0.01 0.00 0.16 0.00
-5.2: 0.55 0.25 0.00 0.00 0.15 0.00
-5.0: 0.53 0.25 0.00 0.00 0.14 0.00
-4.8: 0.33 0.16 0.00 0.00 0.08 0.00
-4.6: 0.40 0.23 0.00 0.00 0.07 0.01
-4.4: 0.60 0.41 0.01 0.00 0.04 0.01
-4.2: 1.03 0.75 0.01 0.00 0.05 0.03
-4.0: 1.27 0.95 0.01 0.00 0.05 0.04
-3.8: 1.46 1.12 0.01 0.00 0.04 0.05
-3.6: 1.09 0.86 0.00 0.00 0.02 0.03
-3.4: 0.44 0.36 0.00 0.00 0.01 0.01
-3.2: 0.06 0.04 0.00 0.00 0.01 0.00
-3.0: 0.23 0.12 0.00 0.00 0.06 0.00
-2.8: 0.49 0.22 0.00 0.00 0.16 0.00
-2.6: 0.68 0.30 0.00 0.00 0.24 0.00
-2.4: 0.64 0.27 0.00 0.00 0.24 0.00
-2.2: 0.69 0.27 0.00 0.00 0.29 0.00
-2.0: 0.71 0.27 0.00 0.00 0.31 0.00
-1.8: 0.40 0.15 0.00 0.00 0.18 0.00
-1.6: 0.10 0.03 0.00 0.00 0.05 0.00
-1.4: 0.01 0.00 0.00 0.00 0.01 0.00
-0.8: 0.06 0.04 0.00 0.00 0.00 0.00
-0.6: 0.81 0.60 0.01 0.01 0.00 0.00
-0.4: 2.15 1.62 0.03 0.02 0.01 0.00
-0.2: 2.40 1.83 0.07 0.02 0.01 0.00
0.0: 0.56 0.43 0.02 0.00 0.00 0.00
0.2: 0.01 0.01 0.00 0.00 0.00 0.00
1.6: 0.07 0.02 0.00 0.00 0.03 0.00
1.8: 0.28 0.09 0.00 0.00 0.11 0.00
2.0: 0.38 0.12 0.00 0.00 0.16 0.00
2.2: 0.54 0.18 0.00 0.00 0.23 0.00
2.4: 0.44 0.15 0.00 0.00 0.19 0.00
2.6: 0.25 0.09 0.00 0.00 0.11 0.00
2.8: 0.03 0.01 0.00 0.00 0.01 0.00
6.0: 0.01 0.00 0.00 0.00 0.00 0.00
6.2: 0.01 0.00 0.00 0.00 0.00 0.00
6.4: 0.03 0.00 0.00 0.00 0.00 0.00
6.6: 0.04 0.00 0.00 0.00 0.00 0.00
6.8: 0.13 0.01 0.00 0.00 0.00 0.01
7.0: 0.14 0.01 0.00 0.00 0.00 0.01
7.2: 0.21 0.01 0.00 0.00 0.00 0.02
7.4: 0.23 0.01 0.00 0.00 0.00 0.03
7.6: 0.29 0.01 0.00 0.01 0.01 0.03
7.8: 0.54 0.03 0.01 0.03 0.01 0.05
8.0: 0.61 0.04 0.01 0.04 0.01 0.05
8.2: 0.51 0.03 0.00 0.04 0.01 0.05
8.4: 0.48 0.02 0.00 0.05 0.01 0.04
8.6: 0.49 0.03 0.01 0.06 0.01 0.04
8.8: 0.60 0.03 0.01 0.09 0.01 0.04
9.0: 0.66 0.04 0.01 0.10 0.01 0.05
9.2: 0.68 0.04 0.02 0.10 0.01 0.05
9.4: 0.55 0.03 0.01 0.06 0.01 0.06
9.6: 0.64 0.04 0.01 0.06 0.02 0.08
9.8: 0.65 0.04 0.01 0.06 0.02 0.08
10.0: 0.65 0.04 0.01 0.06 0.02 0.09
10.2: 0.57 0.03 0.01 0.05 0.02 0.07

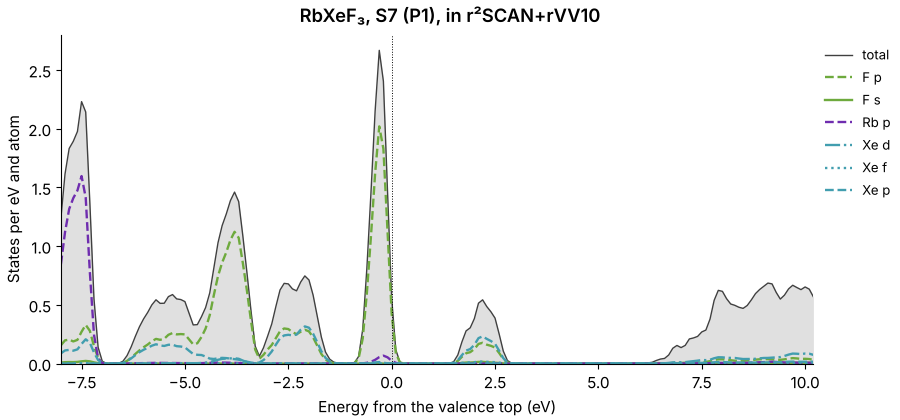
Density of states of S7, smeared by 0.1 eV. The gap on the k-mesh is 1.61 eV. The valence top has most weight on F p, and the conduction bottom on Xe p. No bands along a path were calculated for this cell of 60 atoms.

S8, an ordered state, has 20 atoms in the cell that was calculated.
Its relaxation, from the learned potential's structure, with the volume in Å³/atom, the pressure in GPa, the largest force in eV/Å and the energy in meV/atom above the last step's:
21.622 +0.73 0.441 +2.48
21.192 +1.23 0.451 +3.11
21.550 +0.18 0.099 +0.46
21.538 -0.10 0.115 +0.65
21.542 -0.03 0.047 +0.14
21.535 -0.05 0.043 +0.14
21.528 -0.01 0.031 +0.06
21.513 +0.04 0.031 +0.11
21.519 0.00 0.008 0.00
Relaxed:
Pm; a 6.849, b 3.953, c 15.896, α 90.0, β 90.1, γ 90.0
Rb 1a 0.263 0.000 0.180
Rb 1a 0.257 0.000 0.950
Rb 1b 0.756 0.500 0.049
Rb 1b 0.765 0.500 0.818
Xe 1b 0.775 0.500 0.566
Xe 1a 0.273 0.000 0.710
Xe 1b 0.772 0.500 0.289
Xe 1a 0.275 0.000 0.432
F 1b 0.481 0.500 0.568
F 1a 0.573 0.000 0.705
F 1b 0.160 0.500 0.071
F 1b 0.478 0.500 0.287
F 1b 0.071 0.500 0.294
F 1a 0.644 0.000 0.156
F 1b 0.070 0.500 0.567
F 1a 0.980 0.000 0.711
F 1a 0.569 0.000 0.432
F 1a 0.661 0.000 0.928
F 1b 0.146 0.500 0.843
F 1a 0.981 0.000 0.431
Rb has 5 or 7 F at 2.64–3.00 Å; Xe has 2 F at 2.01–2.05 Å.
By those neighbours, the Rb polyhedra share corners, edges and faces with one another and form sheets; no two Xe share an anion. All the bonds between cations and anions together form isolated groups and sheets.

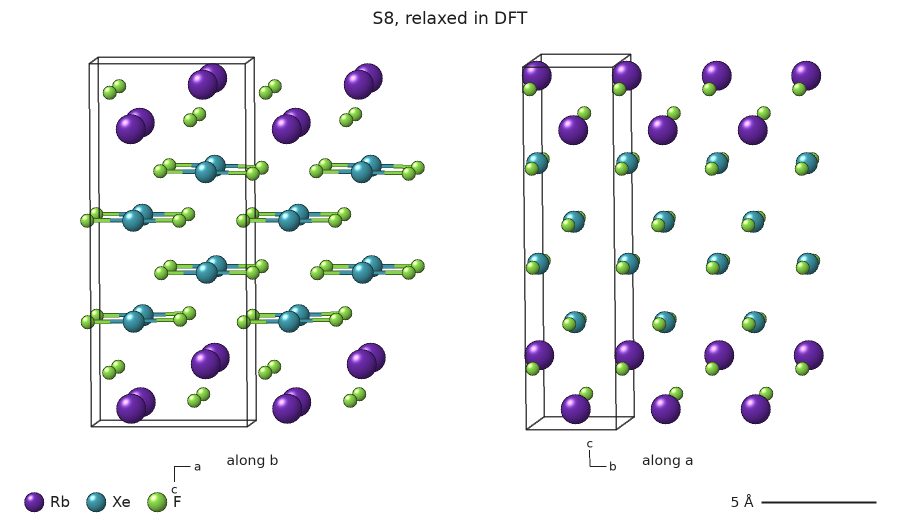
S8, relaxed in DFT, seen along b (left) and along a (right), with its conventional cell outlined. The bonds of Rb are left out.

Volume 21.52 Å³/atom. Energy +14.1 meV/atom above DFT's lowest, where the learned potential had +6.4 above its own lowest of these.
On the final k-mesh, 6×4×2, the largest force is 0.013 eV/Å.
The gap is 2.00 eV, and the smallest direct one 2.06 eV.
The valence top lies at k = (0.333, 0.000, 0.000) in the calculated cell's axes, and is 89% F p and 7% Xe p. Its inverse masses along x, y and z are 0.09, 0.14 and 0.01 per electron mass.
The conduction bottom lies at 0.5 of the way from Γ to A, and is 49% Xe p, 41% F p, 5% F s and 4% Xe f. Its inverse masses along x, y and z are 0.53, 0.55 and 0.03 per electron mass.
The relaxation and the bands in r²SCAN+rVV10 took 3686 s on 16 CPU cores (Intel(R) Xeon(R) Processor).
In our DFT code, on that code's own k-mesh, r²SCAN without rVV10 gives a gap of 2.00 eV and the hybrid with 39.5% exact exchange 5.85 eV. That share is 1/ε∞, with ε∞ = 2.53 from r²SCAN's linear response for S2, since this one's own ε∞ wasn't calculated. Adding the shift gives 5.86 eV.
The bands nearest the valence top, in eV from it:
Γ: -0.39 -0.33 -0.20 -0.14 -0.09 -0.06 -0.05 -0.04 2.11 2.49 2.83 3.11 6.12 6.91 7.25 7.53
Z: -0.34 -0.34 -0.12 -0.12 -0.07 -0.07 -0.02 -0.02 2.83 2.84 2.90 2.90 8.01 8.02 8.55 8.55
D: -0.34 -0.34 -0.12 -0.12 -0.07 -0.07 -0.02 -0.02 2.83 2.84 2.90 2.90 8.02 8.02 8.53 8.53
B: -0.39 -0.33 -0.20 -0.14 -0.09 -0.06 -0.05 -0.04 2.11 2.48 2.83 3.11 6.19 6.94 6.97 7.63
A: -0.39 -0.39 -0.20 -0.20 -0.08 -0.08 -0.07 -0.07 2.08 2.08 2.30 2.31 7.40 7.40 7.53 7.53
E: -0.33 -0.33 -0.16 -0.16 -0.07 -0.07 -0.06 -0.06 2.36 2.36 2.47 2.48 8.13 8.13 8.48 8.49
C_2: -0.33 -0.33 -0.16 -0.16 -0.07 -0.07 -0.06 -0.06 2.36 2.36 2.47 2.48 8.07 8.07 8.61 8.62
Y_2: -0.39 -0.39 -0.20 -0.20 -0.08 -0.08 -0.07 -0.07 2.08 2.08 2.30 2.31 7.32 7.33 7.54 7.54
0.5 of the way from Γ to Z: -0.37 -0.32 -0.18 -0.15 -0.10 -0.04 -0.01 -0.01 2.39 2.63 2.88 3.09 6.93 7.87 7.94 8.32
0.5 of the way from Z to D: -0.34 -0.34 -0.12 -0.12 -0.07 -0.07 -0.02 -0.02 2.83 2.84 2.90 2.90 8.01 8.02 8.53 8.53
0.5 of the way from D to B: -0.37 -0.32 -0.19 -0.15 -0.09 -0.04 -0.01 -0.01 2.39 2.63 2.88 3.09 6.97 7.71 8.03 8.47
0.5 of the way from B to Γ: -0.39 -0.33 -0.20 -0.14 -0.09 -0.06 -0.05 -0.04 2.11 2.49 2.83 3.11 6.16 6.93 7.08 7.64
0.5 of the way from Γ to A: -0.39 -0.37 -0.21 -0.17 -0.09 -0.07 -0.06 -0.06 2.00 2.32 2.58 2.74 6.54 7.09 7.34 7.72
0.5 of the way from A to E: -0.35 -0.35 -0.20 -0.20 -0.07 -0.07 -0.03 -0.03 2.25 2.26 2.36 2.37 7.84 7.85 8.22 8.22
0.5 of the way from E to Z: -0.33 -0.33 -0.14 -0.14 -0.07 -0.07 -0.04 -0.04 2.60 2.61 2.69 2.69 8.06 8.07 8.53 8.55
0.5 of the way from Z to C_2: -0.33 -0.33 -0.14 -0.14 -0.07 -0.07 -0.04 -0.04 2.60 2.61 2.69 2.69 8.05 8.06 8.55 8.55
0.5 of the way from C_2 to Y_2: -0.35 -0.35 -0.20 -0.20 -0.07 -0.07 -0.03 -0.03 2.25 2.26 2.36 2.37 7.75 7.76 8.44 8.46
0.5 of the way from Y_2 to Γ: -0.39 -0.37 -0.20 -0.17 -0.09 -0.07 -0.06 -0.06 2.00 2.32 2.59 2.74 6.52 7.07 7.45 7.69
The density of states per eV and atom, smeared by 0.1 eV, against the energy in eV from the valence top. An orbital's share counts only what lies in the atoms' spheres. Energies with no states are left out. Columns: total, F p, Rb p, Rb d, Xe p, Xe d.
-8.0: 1.26 0.04 1.10 0.00 0.01 0.00
-7.8: 1.22 0.02 1.10 0.00 0.00 0.00
-7.6: 1.51 0.03 1.35 0.00 0.01 0.00
-7.4: 1.68 0.19 1.23 0.00 0.11 0.00
-7.2: 0.93 0.34 0.24 0.00 0.22 0.00
-7.0: 0.70 0.33 0.04 0.00 0.21 0.00
-6.8: 0.21 0.11 0.00 0.00 0.07 0.00
-6.6: 0.01 0.00 0.00 0.00 0.00 0.00
-6.0: 0.08 0.03 0.00 0.00 0.02 0.00
-5.8: 0.22 0.08 0.00 0.00 0.07 0.00
-5.6: 0.26 0.10 0.00 0.00 0.08 0.00
-5.4: 0.40 0.16 0.00 0.00 0.12 0.00
-5.2: 0.54 0.21 0.01 0.00 0.16 0.00
-5.0: 0.50 0.22 0.00 0.00 0.14 0.00
-4.8: 0.66 0.29 0.01 0.00 0.18 0.00
-4.6: 0.75 0.35 0.01 0.00 0.20 0.00
-4.4: 0.34 0.17 0.00 0.00 0.08 0.00
-4.2: 0.35 0.21 0.00 0.00 0.05 0.01
-4.0: 0.52 0.37 0.00 0.00 0.03 0.01
-3.8: 1.45 1.08 0.01 0.00 0.05 0.04
-3.6: 1.57 1.19 0.01 0.00 0.04 0.04
-3.4: 1.36 1.07 0.00 0.00 0.03 0.04
-3.2: 0.93 0.75 0.00 0.00 0.01 0.03
-3.0: 0.08 0.06 0.00 0.00 0.01 0.00
-2.8: 0.13 0.06 0.00 0.00 0.03 0.00
-2.6: 0.28 0.12 0.00 0.00 0.09 0.00
-2.4: 0.45 0.20 0.00 0.00 0.15 0.00
-2.2: 0.57 0.24 0.00 0.00 0.20 0.00
-2.0: 0.74 0.30 0.00 0.00 0.29 0.00
-1.8: 0.84 0.33 0.00 0.00 0.35 0.00
-1.6: 0.59 0.23 0.00 0.00 0.25 0.00
-1.4: 0.31 0.12 0.00 0.00 0.14 0.00
-1.2: 0.06 0.02 0.00 0.00 0.03 0.00
-0.8: 0.02 0.01 0.00 0.00 0.00 0.00
-0.6: 0.66 0.49 0.01 0.01 0.00 0.00
-0.4: 2.03 1.53 0.04 0.02 0.01 0.00
-0.2: 1.68 1.26 0.04 0.01 0.03 0.00
0.0: 1.54 1.14 0.03 0.01 0.07 0.00
0.2: 0.08 0.06 0.00 0.00 0.00 0.00
1.8: 0.01 0.00 0.00 0.00 0.00 0.00
2.0: 0.11 0.03 0.00 0.00 0.04 0.00
2.2: 0.31 0.10 0.00 0.00 0.13 0.00
2.4: 0.51 0.16 0.00 0.00 0.22 0.00
2.6: 0.50 0.17 0.00 0.00 0.21 0.00
2.8: 0.38 0.14 0.00 0.00 0.17 0.00
3.0: 0.13 0.05 0.00 0.00 0.06 0.00
3.2: 0.05 0.02 0.00 0.00 0.02 0.00
6.0: 0.01 0.00 0.00 0.00 0.00 0.00
6.2: 0.01 0.00 0.00 0.00 0.00 0.00
6.4: 0.03 0.00 0.00 0.00 0.00 0.00
6.6: 0.06 0.00 0.00 0.00 0.00 0.00
6.8: 0.06 0.00 0.00 0.00 0.00 0.00
7.0: 0.08 0.00 0.00 0.00 0.00 0.01
7.2: 0.06 0.00 0.00 0.00 0.00 0.00
7.4: 0.16 0.01 0.00 0.00 0.00 0.01
7.6: 0.34 0.02 0.01 0.01 0.01 0.03
7.8: 0.23 0.01 0.00 0.01 0.00 0.02
8.0: 0.35 0.02 0.01 0.03 0.00 0.02
8.2: 0.40 0.03 0.01 0.04 0.01 0.03
8.4: 0.60 0.04 0.01 0.07 0.01 0.04
8.6: 0.72 0.04 0.01 0.09 0.01 0.05
8.8: 0.60 0.03 0.01 0.07 0.01 0.05
9.0: 0.41 0.02 0.00 0.06 0.01 0.03
9.2: 0.65 0.03 0.01 0.11 0.01 0.05
9.4: 0.53 0.03 0.01 0.08 0.01 0.05
9.6: 0.66 0.04 0.01 0.10 0.01 0.07
9.8: 0.90 0.06 0.01 0.12 0.02 0.10
10.0: 0.67 0.05 0.01 0.08 0.02 0.07
10.2: 0.56 0.04 0.01 0.06 0.02 0.06
10.4: 0.61 0.03 0.01 0.07 0.02 0.07

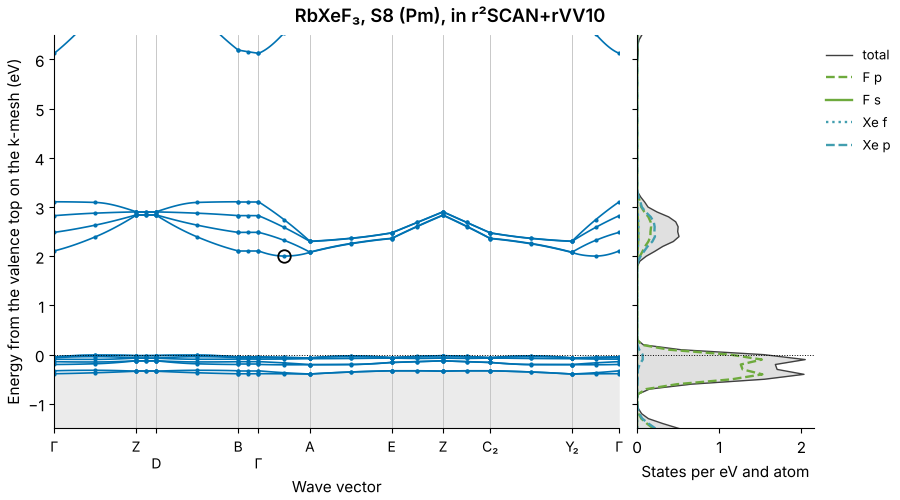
Bands and density of states of S8, in its cell of 20 atoms. The gap is 2.00 eV and indirect. The valence top lies at k = (0.33, 0.00, 0.00) in the calculated cell's axes with most weight on F p, and the conduction bottom between Γ and A with most on Xe p. Dots are calculated levels and lines join them in order of energy; only 16 bands round the valence top were kept, and any others lie in the grey areas. A ring marks the conduction bottom.

S9, an ordered state of polymorph S11, has 10 atoms in the cell that was calculated.
Its relaxation, from the learned potential's structure, with the volume in Å³/atom, the pressure in GPa, the largest force in eV/Å and the energy in meV/atom above the last step's:
22.043 +0.68 0.376 +2.05
21.604 +1.08 0.382 +2.21
21.868 +0.19 0.093 +0.14
21.849 +0.01 0.006 0.00
Relaxed:
P-1; a 4.283, b 5.456, c 9.375, α 91.6, β 93.0, γ 92.3
Rb 2i 0.262 0.755 0.593
Xe 2i 0.222 0.735 0.153
F 2i 0.258 0.255 0.585
F 2i 0.039 0.965 0.847
F 2i 0.479 0.433 0.147
Rb has 6 F at 2.71–2.86 Å; Xe has 2 F at 2.02 Å.
By those neighbours, the Rb polyhedra share corners and edges with one another and form sheets; no two Xe share an anion. All the bonds between cations and anions together form sheets.

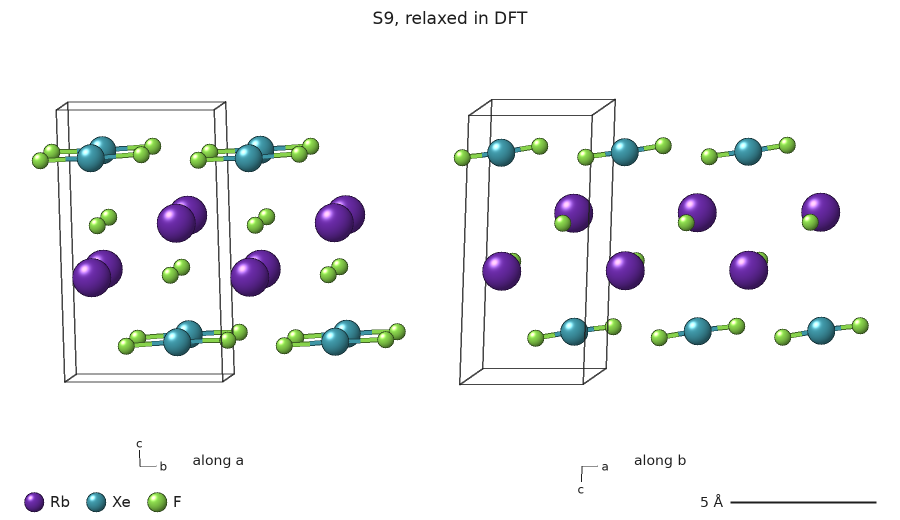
S9, relaxed in DFT, seen along a (left) and along b (right), with its conventional cell outlined. The bonds of Rb are left out.

Volume 21.85 Å³/atom. Energy +15.5 meV/atom above DFT's lowest, where the learned potential had +6.8 above its own lowest of these.
On the final k-mesh, 6×4×3, the largest force is 0.006 eV/Å.
The gap is 2.28 eV, and the smallest direct one 2.51 eV.
The valence top lies at Γ, and is 90% F p and 10% Rb p. Its inverse masses along x, y and z are 0.03, 1.03 and 0.00 per electron mass.
The conduction bottom lies at k = (0.167, 0.500, 0.000) in the calculated cell's axes, and is 52% Xe p, 38% F p, 4% F s and 4% Xe f. Its inverse masses along x, y and z are 0.43, 0.89 and 0.23 per electron mass.
The relaxation and the bands in r²SCAN+rVV10 took 670 s on 16 CPU cores (Intel(R) Xeon(R) Processor @ 2.80GHz).
In our DFT code, on that code's own k-mesh, r²SCAN without rVV10 gives a gap of 2.29 eV and the hybrid with 39.5% exact exchange 6.32 eV. That share is 1/ε∞, with ε∞ = 2.53 from r²SCAN's linear response for S2, since this one's own ε∞ wasn't calculated. Adding the shift gives 6.31 eV.
The bands nearest the valence top, in eV from it:
Γ: -2.03 -1.60 -0.37 -0.34 -0.32 -0.31 -0.07 0.00 2.80 3.07 6.32 7.90 8.22 8.47 9.33 9.38
X: -2.01 -1.64 -0.37 -0.36 -0.33 -0.30 -0.07 0.00 2.80 3.07 6.89 7.19 8.19 8.54 9.02 9.47
Y: -1.87 -1.77 -0.61 -0.60 -0.38 -0.37 -0.35 -0.35 2.37 2.39 7.73 7.77 8.21 8.22 8.84 9.08
Z: -1.59 -1.54 -0.27 -0.24 -0.21 -0.21 -0.05 -0.04 2.54 2.57 7.97 8.00 8.50 8.63 9.11 9.21
R_2: -1.68 -1.65 -0.65 -0.57 -0.30 -0.27 -0.25 -0.18 2.40 2.79 7.74 8.46 8.60 8.96 9.19 9.30
T_2: -1.65 -1.58 -0.65 -0.59 -0.27 -0.26 -0.26 -0.24 2.41 2.78 7.86 8.01 8.55 8.69 9.41 9.50
U_2: -1.59 -1.54 -0.25 -0.24 -0.22 -0.20 -0.05 -0.04 2.54 2.57 8.00 8.09 8.42 8.54 9.27 9.55
V_2: -1.88 -1.78 -0.61 -0.61 -0.41 -0.40 -0.34 -0.32 2.39 2.41 7.65 7.72 8.34 8.40 8.95 9.15
0.25 of the way from Γ to X: -2.03 -1.61 -0.37 -0.35 -0.32 -0.30 -0.07 0.00 2.80 3.07 6.37 7.87 8.15 8.50 9.26 9.34
0.5 of the way from Γ to X: -2.02 -1.62 -0.37 -0.35 -0.32 -0.30 -0.07 0.00 2.80 3.07 6.51 7.69 8.13 8.53 9.13 9.37
0.75 of the way from Γ to X: -2.01 -1.63 -0.37 -0.36 -0.33 -0.30 -0.07 0.00 2.80 3.07 6.72 7.40 8.17 8.54 9.04 9.43
0.25 of the way from Y to Γ: -1.93 -1.72 -0.55 -0.51 -0.37 -0.36 -0.35 -0.34 2.40 2.51 7.43 7.77 8.00 8.58 8.88 9.26
0.5 of the way from Y to Γ: -2.00 -1.66 -0.40 -0.38 -0.36 -0.33 -0.32 -0.26 2.55 2.74 6.89 7.83 8.15 8.39 9.20 9.43
0.75 of the way from Y to Γ: -2.03 -1.62 -0.38 -0.35 -0.33 -0.31 -0.15 -0.08 2.72 2.97 6.48 7.89 8.22 8.40 9.28 9.46
0.25 of the way from Γ to Z: -1.97 -1.63 -0.39 -0.37 -0.27 -0.26 -0.07 -0.01 2.74 2.98 6.58 8.01 8.36 8.61 9.14 9.22
0.5 of the way from Γ to Z: -1.77 -1.69 -0.37 -0.34 -0.23 -0.20 -0.07 -0.02 2.63 2.81 7.24 8.24 8.40 8.52 9.06 9.16
0.75 of the way from Γ to Z: -1.67 -1.60 -0.31 -0.28 -0.22 -0.18 -0.06 -0.03 2.55 2.65 7.94 8.14 8.18 8.62 9.08 9.30
0.25 of the way from R_2 to Γ: -1.74 -1.69 -0.56 -0.51 -0.32 -0.29 -0.25 -0.20 2.32 2.62 7.85 8.23 8.57 8.95 9.09 9.41
0.5 of the way from R_2 to Γ: -1.85 -1.83 -0.43 -0.36 -0.32 -0.28 -0.26 -0.20 2.37 2.46 7.58 8.03 8.42 8.79 8.97 9.54
0.75 of the way from R_2 to Γ: -1.97 -1.69 -0.40 -0.37 -0.29 -0.26 -0.15 -0.09 2.62 2.78 6.73 7.95 8.41 8.65 8.87 9.45
0.25 of the way from Γ to T_2: -1.97 -1.69 -0.40 -0.36 -0.29 -0.25 -0.15 -0.09 2.63 2.77 6.70 7.98 8.43 8.64 9.05 9.27
0.5 of the way from Γ to T_2: -1.87 -1.82 -0.43 -0.36 -0.32 -0.28 -0.27 -0.20 2.35 2.47 7.47 8.06 8.59 8.71 9.04 9.39
0.75 of the way from Γ to T_2: -1.72 -1.67 -0.56 -0.52 -0.33 -0.28 -0.27 -0.20 2.32 2.63 7.95 7.95 8.58 8.69 9.28 9.48
0.25 of the way from U_2 to Γ: -1.67 -1.60 -0.31 -0.28 -0.23 -0.17 -0.06 -0.03 2.54 2.67 7.86 7.99 8.54 8.58 9.14 9.54
0.5 of the way from U_2 to Γ: -1.77 -1.72 -0.37 -0.34 -0.24 -0.19 -0.07 -0.02 2.62 2.82 7.29 7.97 8.44 8.76 9.06 9.34
0.75 of the way from U_2 to Γ: -1.96 -1.63 -0.39 -0.37 -0.28 -0.25 -0.07 -0.01 2.74 2.99 6.61 7.97 8.27 8.70 9.04 9.36
0.25 of the way from Γ to V_2: -2.03 -1.62 -0.38 -0.35 -0.33 -0.31 -0.15 -0.08 2.72 2.97 6.51 7.85 8.14 8.49 9.31 9.49
0.5 of the way from Γ to V_2: -2.00 -1.68 -0.41 -0.39 -0.36 -0.32 -0.31 -0.26 2.56 2.75 6.97 7.74 8.13 8.55 9.29 9.44
0.75 of the way from Γ to V_2: -1.93 -1.74 -0.56 -0.52 -0.40 -0.38 -0.33 -0.31 2.42 2.53 7.40 7.88 8.01 8.64 9.04 9.23
The density of states per eV and atom, smeared by 0.1 eV, against the energy in eV from the valence top. An orbital's share counts only what lies in the atoms' spheres. Energies with no states are left out. Columns: total, F p, Rb p, Rb d, Xe p, Xe d.
-8.0: 0.69 0.03 0.57 0.00 0.01 0.00
-7.8: 2.09 0.09 1.76 0.00 0.03 0.00
-7.6: 1.89 0.06 1.66 0.00 0.02 0.00
-7.4: 1.20 0.03 1.08 0.00 0.01 0.00
-7.2: 0.32 0.09 0.14 0.00 0.06 0.00
-7.0: 1.31 0.57 0.16 0.00 0.37 0.00
-6.8: 0.49 0.23 0.04 0.00 0.15 0.00
-6.6: 0.01 0.01 0.00 0.00 0.00 0.00
-5.6: 0.03 0.01 0.00 0.00 0.01 0.00
-5.4: 0.30 0.11 0.00 0.00 0.09 0.00
-5.2: 0.62 0.23 0.01 0.00 0.19 0.00
-5.0: 0.64 0.24 0.01 0.00 0.20 0.00
-4.8: 0.71 0.29 0.01 0.00 0.22 0.00
-4.6: 0.68 0.28 0.01 0.00 0.21 0.00
-4.4: 0.65 0.28 0.01 0.00 0.20 0.00
-4.2: 0.32 0.14 0.00 0.00 0.10 0.00
-4.0: 0.19 0.12 0.00 0.00 0.02 0.00
-3.8: 0.97 0.72 0.01 0.00 0.02 0.03
-3.6: 1.53 1.15 0.01 0.00 0.03 0.05
-3.4: 1.89 1.46 0.01 0.00 0.03 0.06
-3.2: 1.37 1.09 0.01 0.00 0.01 0.04
-3.0: 0.09 0.08 0.00 0.00 0.00 0.00
-2.4: 0.16 0.07 0.00 0.00 0.05 0.00
-2.2: 0.79 0.35 0.00 0.00 0.27 0.00
-2.0: 0.97 0.41 0.00 0.00 0.35 0.00
-1.8: 1.10 0.48 0.00 0.00 0.40 0.00
-1.6: 0.90 0.41 0.00 0.00 0.32 0.00
-1.4: 0.07 0.03 0.00 0.00 0.03 0.00
-0.8: 0.08 0.06 0.00 0.00 0.00 0.00
-0.6: 0.55 0.41 0.00 0.01 0.00 0.00
-0.4: 2.43 1.81 0.04 0.02 0.04 0.00
-0.2: 2.43 1.81 0.06 0.02 0.07 0.00
0.0: 0.49 0.37 0.03 0.00 0.01 0.00
0.2: 0.03 0.02 0.00 0.00 0.00 0.00
2.2: 0.11 0.03 0.00 0.00 0.04 0.00
2.4: 0.58 0.18 0.00 0.00 0.24 0.00
2.6: 0.68 0.22 0.00 0.00 0.28 0.00
2.8: 0.42 0.15 0.00 0.00 0.18 0.00
3.0: 0.18 0.07 0.00 0.00 0.08 0.00
3.2: 0.02 0.01 0.00 0.00 0.01 0.00
6.2: 0.01 0.00 0.00 0.00 0.00 0.00
6.4: 0.01 0.00 0.00 0.00 0.00 0.00
6.6: 0.03 0.00 0.00 0.00 0.00 0.00
6.8: 0.05 0.00 0.00 0.00 0.00 0.00
7.0: 0.10 0.00 0.00 0.00 0.00 0.00
7.2: 0.07 0.00 0.00 0.00 0.00 0.00
7.4: 0.13 0.01 0.00 0.00 0.00 0.00
7.6: 0.19 0.01 0.00 0.01 0.00 0.01
7.8: 0.57 0.03 0.01 0.04 0.01 0.04
8.0: 0.59 0.03 0.01 0.05 0.01 0.05
8.2: 0.56 0.03 0.01 0.05 0.01 0.04
8.4: 0.55 0.03 0.01 0.06 0.01 0.03
8.6: 0.69 0.03 0.01 0.08 0.01 0.05
8.8: 0.53 0.02 0.01 0.06 0.01 0.05
9.0: 0.47 0.02 0.01 0.05 0.01 0.05
9.2: 0.64 0.03 0.01 0.06 0.02 0.06
9.4: 0.65 0.03 0.01 0.06 0.02 0.07
9.6: 0.56 0.03 0.01 0.05 0.01 0.07
9.8: 0.49 0.03 0.01 0.04 0.01 0.06
10.0: 0.61 0.03 0.01 0.05 0.01 0.09
10.2: 0.51 0.03 0.00 0.06 0.01 0.07
10.4: 0.52 0.03 0.00 0.08 0.01 0.07
10.6: 0.60 0.03 0.00 0.11 0.02 0.06
10.8: 0.76 0.04 0.01 0.15 0.03 0.06

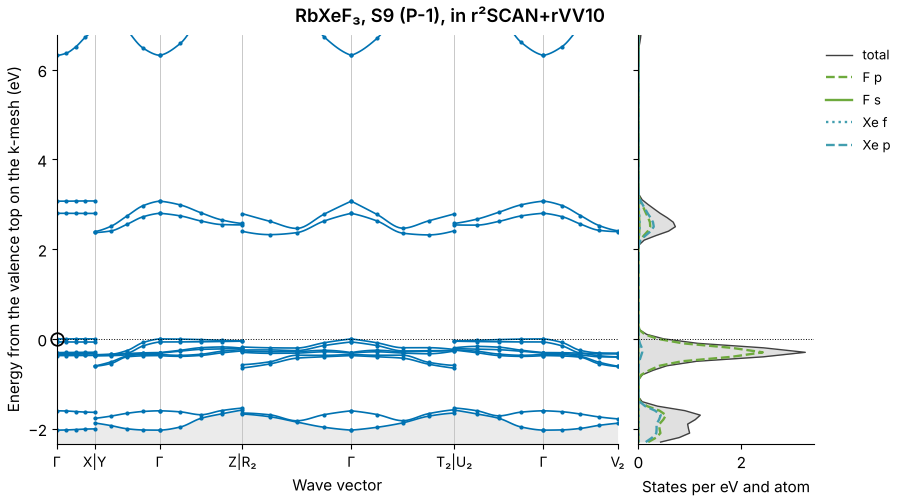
Bands and density of states of S9, in its cell of 10 atoms. The gap is 2.28 eV and indirect. The valence top lies at Γ with most weight on F p, and the conduction bottom at k = (0.17, 0.50, 0.00) in the calculated cell's axes with most on Xe p. Dots are calculated levels and lines join them in order of energy; only 16 bands round the valence top were kept, and any others lie in the grey areas. A ring marks the valence top.
